# The electronic structure of Th4Sc2Pd2O13, state by state

The nominal charges in Th4Sc2Pd2O13 are Th +4, Sc +3, Pd +2 and O -2. A search with the open learned potential PET-OMat (pet-omat-s v1.0.0), an open potential that learned PBE found its low states, of which a few were chosen to stand for the rest. The states were relaxed in DFT (VASP 6.6.1, r²SCAN+rVV10, PAW, a cutoff of 600 eV, no spin-orbit coupling and no U), keeping their symmetry. They were picked by the potential's energies, as the lowest states of the close polymorphs and of some unlike ones, with samples of the orderings, so some low states are left out. The relaxations used a coarser k-mesh than the final energies and bands. Spins started parallel, so other magnetic orders weren't tried here. A structure is given by its space group, its conventional cell in Å and degrees, and one atom of each site, with its Wyckoff position and fractional coordinates. Wave vectors and meshes refer to the primitive cell that was calculated, which isn't always the one printed. An atom's neighbours are those within 1.2 times the distance of its nearest, with each distance scaled by the two atoms' covalent radii, and any within the sum of those radii.

F1-1, one ordering of polymorph F1, has 21 atoms in the cell that was calculated.
Its relaxation, from the learned potential's structure, with the volume in Å³/atom, the pressure in GPa, the largest force in eV/Å and the energy in meV/atom above the last step's:
13.686 -3.95 0.155 +4.19
13.341 +0.32 0.019 +0.03
13.366 -0.03 0.004 0.00
Relaxed:
C2; a 17.379, b 3.870, c 8.348, α 90.0, β 91.1, γ 90.0
Th 4c 0.035 0.887 0.722
Th 4c 0.342 0.879 0.588
Sc 4c 0.207 0.341 0.849
Pd 4c 0.400 0.128 0.939
O 4c 0.151 0.866 0.880
O 4c 0.453 0.880 0.760
O 4c 0.296 0.931 0.887
O 4c 0.389 0.873 0.322
O 4c 0.263 0.384 0.626
O 2a 0.500 0.363 0.000
O 4c 0.080 0.881 0.456
Th has 8 O at 2.33–2.64 Å; Sc has 6 O at 2.09–2.27 Å; Pd has 4 O at 2.00–2.02 Å.
By those neighbours, the Th polyhedra share corners and edges with one another and form a three-dimensional network; the Sc polyhedra share corners with one another and form chains; the Pd polyhedra share corners with one another and form isolated groups. All the bonds between cations and anions together form a three-dimensional network.

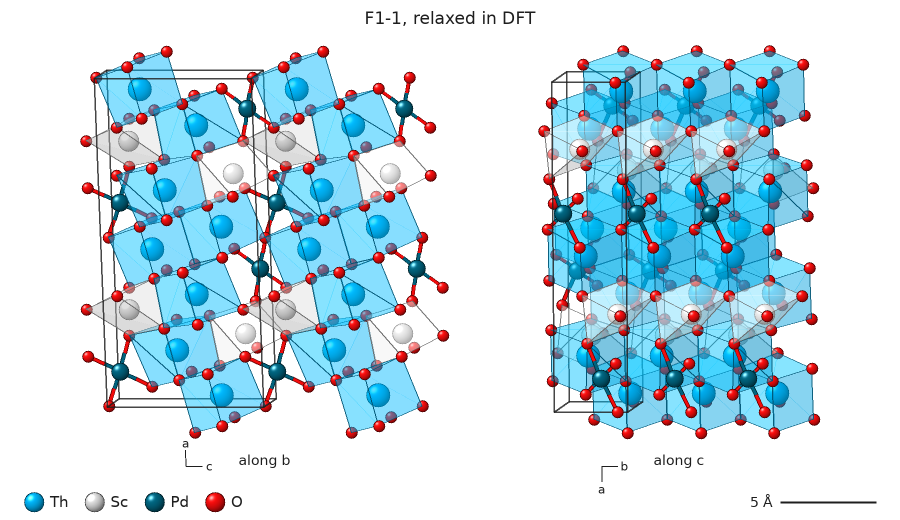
F1-1, relaxed in DFT, seen along b (left) and along c (right), with its conventional cell outlined. Polyhedra are drawn round Th and Sc.

Volume 13.37 Å³/atom. Energy +1.5 meV/atom above DFT's lowest, where the learned potential had +0.5 above its own lowest of these.
On the final k-mesh, 6×3×3, the largest force is 0.003 eV/Å.
The gap is 2.31 eV, and the smallest direct one 2.37 eV.
The valence top lies at L_2, and is, by the weights at the k-mesh's own edge, 53% Pd d and 40% O p. Its inverse masses along x, y and z are 0.18, 0.19 and -0.10 per electron mass.
The conduction bottom lies at Y_2, and is, by the weights at the k-mesh's own edge, 59% Pd d, 28% O p, 4% Th f, 4% O s and 3% Sc d. Its inverse masses along x, y and z are 0.50, 0.27 and 1.20 per electron mass.
The relaxation and the bands in r²SCAN+rVV10 took 1989 s on 16 CPU cores (Intel(R) Xeon(R) Processor).
In our DFT code, on that code's own k-mesh, r²SCAN without rVV10 gives a gap of 2.33 eV and the hybrid with 18.9% exact exchange 4.22 eV. That share is 1/ε∞, with ε∞ = 5.29 from r²SCAN's linear response for F3-1, since this one's own ε∞ wasn't calculated. Adding the shift gives 4.20 eV.
The bands nearest the valence top, in eV from it:
Γ: -1.18 -1.18 -0.89 -0.60 -0.34 -0.30 -0.19 -0.11 2.68 2.96 4.17 4.25 4.43 4.48 4.68 4.78
C: -0.82 -0.66 -0.53 -0.42 -0.42 -0.24 -0.18 -0.03 2.55 2.97 3.95 4.01 4.21 4.41 4.48 4.83
C_2: -0.82 -0.66 -0.53 -0.42 -0.42 -0.24 -0.18 -0.03 2.55 2.97 3.95 4.01 4.21 4.41 4.48 4.82
Y_2: -1.18 -1.17 -0.83 -0.58 -0.32 -0.26 -0.20 -0.05 2.32 3.31 4.10 4.28 4.53 4.69 4.72 4.82
M_2: -1.04 -0.96 -0.79 -0.62 -0.33 -0.22 -0.14 -0.07 2.38 3.22 3.83 4.33 4.50 4.50 4.82 4.86
D: -0.78 -0.66 -0.50 -0.43 -0.41 -0.32 -0.18 0.00 2.62 2.91 3.90 4.09 4.24 4.39 4.50 4.81
D_2: -0.78 -0.66 -0.50 -0.43 -0.41 -0.32 -0.18 0.00 2.62 2.91 3.90 4.09 4.24 4.39 4.50 4.81
A: -1.08 -1.02 -0.90 -0.59 -0.30 -0.24 -0.22 -0.07 2.71 2.92 4.06 4.09 4.50 4.52 4.68 4.84
L_2: -0.74 -0.73 -0.49 -0.44 -0.40 -0.34 -0.18 0.01 2.61 2.91 3.88 4.10 4.22 4.40 4.52 4.79
V_2: -0.79 -0.71 -0.51 -0.45 -0.39 -0.28 -0.16 -0.03 2.55 2.97 3.91 4.05 4.19 4.38 4.53 4.79
0.5 of the way from Γ to C: -0.94 -0.85 -0.67 -0.46 -0.41 -0.26 -0.21 -0.05 2.58 2.95 4.07 4.10 4.28 4.44 4.72 4.90
0.5 of the way from C_2 to Y_2: -0.91 -0.87 -0.71 -0.48 -0.36 -0.23 -0.12 -0.12 2.50 3.08 3.95 4.41 4.43 4.53 4.60 4.87
0.5 of the way from Y_2 to Γ: -1.24 -1.16 -0.87 -0.56 -0.32 -0.28 -0.21 -0.08 2.46 3.18 4.13 4.33 4.40 4.59 4.69 4.80
0.5 of the way from Γ to M_2: -1.16 -1.04 -0.89 -0.57 -0.32 -0.23 -0.21 -0.07 2.47 3.16 3.94 4.31 4.38 4.62 4.72 4.90
0.5 of the way from M_2 to D: -0.81 -0.80 -0.65 -0.47 -0.34 -0.28 -0.15 -0.12 2.55 2.97 3.94 4.18 4.30 4.64 4.73 4.79
0.5 of the way from D_2 to A: -0.87 -0.84 -0.65 -0.45 -0.40 -0.34 -0.21 -0.01 2.61 2.87 3.96 4.18 4.33 4.37 4.67 4.81
0.5 of the way from A to Γ: -1.11 -1.10 -0.89 -0.60 -0.32 -0.26 -0.21 -0.09 2.69 2.94 4.08 4.25 4.38 4.57 4.66 4.87
0.5 of the way from L_2 to Γ: -0.89 -0.84 -0.66 -0.47 -0.41 -0.27 -0.20 -0.05 2.59 2.93 3.96 4.16 4.34 4.52 4.67 4.82
0.5 of the way from Γ to V_2: -0.94 -0.88 -0.66 -0.47 -0.40 -0.26 -0.20 -0.07 2.58 2.97 4.06 4.14 4.32 4.44 4.71 4.90
The density of states per eV and atom, smeared by 0.1 eV, against the energy in eV from the valence top. An orbital's share counts only what lies in the atoms' spheres. Energies with no states are left out. Columns: total, O p, Sc d, Pd d, Th d, Th f.
-5.8: 0.10 0.05 0.00 0.02 0.00 0.00
-5.6: 0.36 0.16 0.00 0.10 0.00 0.00
-5.4: 0.26 0.12 0.00 0.05 0.01 0.00
-5.2: 0.64 0.29 0.01 0.12 0.02 0.00
-5.0: 0.56 0.24 0.00 0.12 0.02 0.00
-4.8: 0.47 0.20 0.00 0.09 0.02 0.00
-4.6: 0.53 0.25 0.00 0.06 0.03 0.00
-4.4: 0.75 0.37 0.01 0.07 0.05 0.01
-4.2: 0.92 0.45 0.01 0.09 0.06 0.01
-4.0: 1.04 0.52 0.01 0.09 0.06 0.01
-3.8: 0.89 0.46 0.01 0.07 0.05 0.01
-3.6: 0.88 0.46 0.01 0.06 0.05 0.01
-3.4: 0.82 0.44 0.01 0.05 0.04 0.01
-3.2: 0.94 0.51 0.02 0.07 0.04 0.02
-3.0: 0.92 0.51 0.01 0.06 0.04 0.02
-2.8: 0.87 0.49 0.01 0.06 0.03 0.02
-2.6: 1.01 0.58 0.01 0.08 0.03 0.03
-2.4: 0.95 0.55 0.01 0.07 0.02 0.04
-2.2: 0.99 0.60 0.01 0.07 0.02 0.04
-2.0: 1.02 0.63 0.01 0.06 0.02 0.05
-1.8: 1.05 0.65 0.01 0.06 0.02 0.04
-1.6: 1.07 0.69 0.01 0.06 0.02 0.04
-1.4: 0.92 0.60 0.01 0.06 0.01 0.03
-1.2: 0.65 0.38 0.00 0.08 0.01 0.02
-1.0: 0.41 0.13 0.00 0.16 0.00 0.01
-0.8: 0.59 0.17 0.01 0.27 0.00 0.01
-0.6: 0.56 0.17 0.01 0.27 0.00 0.01
-0.4: 0.88 0.26 0.01 0.44 0.01 0.01
-0.2: 0.91 0.29 0.01 0.44 0.01 0.01
0.0: 0.39 0.14 0.00 0.18 0.00 0.01
0.2: 0.02 0.01 0.00 0.01 0.00 0.00
2.2: 0.01 0.00 0.00 0.00 0.00 0.00
2.4: 0.14 0.04 0.00 0.07 0.00 0.00
2.6: 0.29 0.08 0.01 0.15 0.00 0.01
2.8: 0.15 0.04 0.01 0.07 0.00 0.01
3.0: 0.27 0.07 0.02 0.12 0.00 0.01
3.2: 0.09 0.03 0.00 0.04 0.00 0.00
3.4: 0.01 0.00 0.00 0.00 0.00 0.00
3.8: 0.12 0.01 0.04 0.00 0.01 0.02
4.0: 0.41 0.04 0.12 0.01 0.03 0.08
4.2: 0.54 0.05 0.14 0.01 0.04 0.13
4.4: 0.62 0.06 0.17 0.01 0.04 0.15
4.6: 0.55 0.04 0.19 0.01 0.03 0.12
4.8: 0.83 0.05 0.28 0.01 0.04 0.25
5.0: 1.07 0.05 0.28 0.01 0.05 0.45
5.2: 1.18 0.04 0.20 0.01 0.05 0.67
5.4: 1.71 0.05 0.18 0.01 0.06 1.16
5.6: 1.97 0.06 0.16 0.01 0.07 1.43

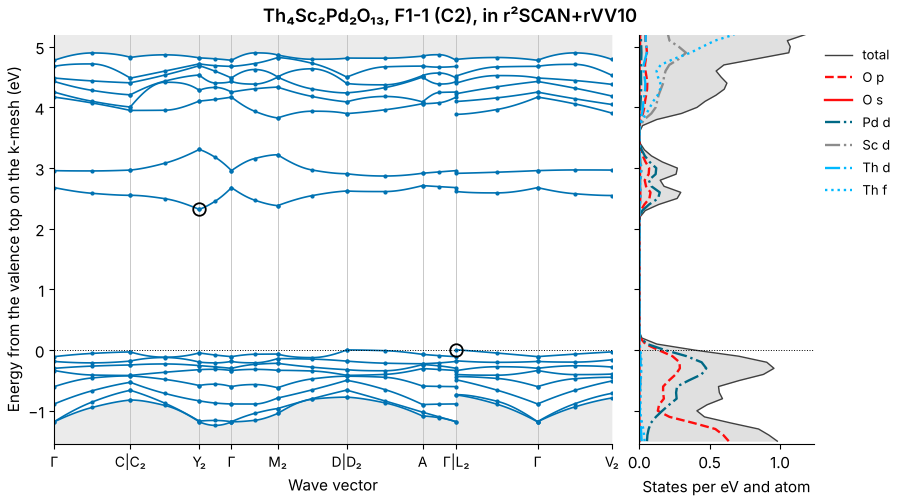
Bands and density of states of F1-1, in its cell of 21 atoms. The gap is 2.31 eV and indirect. The valence top lies at L₂ with most weight on Pd d, and the conduction bottom at Y₂ with most on Pd d. Dots are calculated levels and lines join them in order of energy; only 16 bands round the valence top were kept, and any others lie in the grey areas. Rings mark the band edges.

F1-SQS, a special quasirandom structure of polymorph F1, has 42 atoms in the cell that was calculated.
Its relaxation, from the learned potential's structure, with the volume in Å³/atom, the pressure in GPa, the largest force in eV/Å and the energy in meV/atom above the last step's:
13.745 -3.97 0.182 +4.97
13.384 -0.09 0.083 +0.11
13.384 +0.15 0.144 +0.20
13.386 -0.03 0.046 +0.01
13.381 +0.04 0.019 0.00
Relaxed:
P1; a 7.663, b 8.544, c 8.831, α 92.6, β 103.3, γ 90.0
Th 0.458 0.716 0.066
Th 0.293 0.866 0.446
Th 0.419 0.273 0.922
Th 0.271 0.414 0.319
Th 0.962 0.721 0.066
Th 0.615 0.579 0.689
Th 0.925 0.277 0.938
Th 0.776 0.422 0.319
Sc 0.111 0.557 0.709
Sc 0.050 0.161 0.587
Sc 0.799 0.837 0.428
Sc 0.595 0.166 0.571
Pd 0.238 0.933 0.792
Pd 0.377 0.062 0.188
Pd 0.754 0.937 0.804
Pd 0.845 0.067 0.201
O 0.998 0.892 0.295
O 0.157 0.745 0.890
O 0.063 0.906 0.583
O 0.124 0.325 0.776
O 0.313 0.617 0.542
O 0.428 0.989 0.984
O 0.346 0.136 0.397
O 0.335 0.102 0.678
O 0.245 0.683 0.226
O 0.477 0.459 0.159
O 0.064 0.365 0.471
O 0.216 0.235 0.089
O 0.396 0.532 0.843
O 0.527 0.886 0.291
O 0.666 0.756 0.907
O 0.609 0.875 0.588
O 0.625 0.316 0.771
O 0.847 0.622 0.539
O 0.922 0.000 0.006
O 0.795 0.131 0.415
O 0.852 0.116 0.708
O 0.750 0.674 0.226
O 0.986 0.459 0.160
O 0.570 0.388 0.478
O 0.707 0.245 0.090
O 0.903 0.534 0.845
Th has 8 O at 2.31–2.76 Å; Sc has 6 or 7 O at 2.08–2.52 Å (uncounted ones from 2.57); Pd has 4 O at 1.99–2.06 Å.
By those neighbours, the Th polyhedra share corners and edges with one another and form a three-dimensional network; the Sc polyhedra share corners and edges with one another and form sheets; the Pd polyhedra share corners with one another and form isolated groups. All the bonds between cations and anions together form a three-dimensional network.

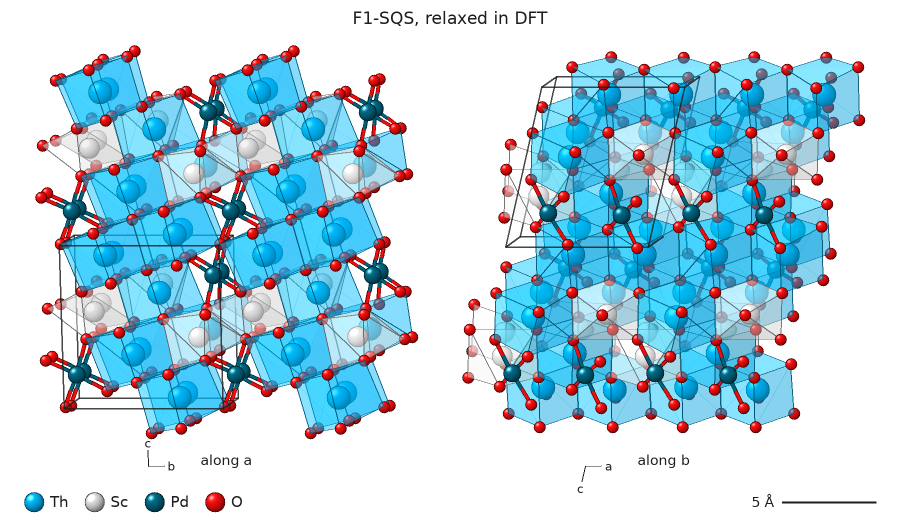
F1-SQS, relaxed in DFT, seen along a (left) and along b (right), with its conventional cell outlined. Polyhedra are drawn round Th and Sc.

Volume 13.38 Å³/atom. Energy +20.1 meV/atom above DFT's lowest, where the learned potential had +17.7 above its own lowest of these.
On the final k-mesh, 3×3×3, the largest force is 0.023 eV/Å.
The gap is 2.18 eV, and direct to within 0.005 eV.
The valence top lies at k = (0.000, -0.333, 0.333) in the calculated cell's axes, and is, by the weights at the k-mesh's own edge, 53% Pd d and 40% O p. Its inverse masses along x, y and z are 0.11, 0.00 and 0.09 per electron mass.
The conduction bottom lies at k = (0.000, 0.000, 0.333) in the calculated cell's axes, and is, by the weights at the k-mesh's own edge, 60% Pd d, 25% O p, 4% Sc d, 4% Th f and 4% O s. Its inverse masses along x, y and z are 0.39, 0.23 and 0.82 per electron mass.
The relaxation and the bands in r²SCAN+rVV10 took 10148 s on 16 CPU cores (Intel(R) Xeon(R) Processor @ 2.80GHz).
In our DFT code, on that code's own k-mesh, r²SCAN without rVV10 gives a gap of 2.12 eV and the hybrid with 18.9% exact exchange 4.01 eV. That share is 1/ε∞, with ε∞ = 5.29 from r²SCAN's linear response for F3-1, since this one's own ε∞ wasn't calculated. Adding the shift gives 4.07 eV.
The density of states per eV and atom, smeared by 0.1 eV, against the energy in eV from the valence top. An orbital's share counts only what lies in the atoms' spheres. Energies with no states are left out. Columns: total, O p, Sc d, Pd d, Th d, Th f.
-6.0: 0.02 0.01 0.00 0.00 0.00 0.00
-5.8: 0.21 0.09 0.00 0.05 0.00 0.00
-5.6: 0.36 0.16 0.00 0.09 0.01 0.00
-5.4: 0.42 0.19 0.00 0.07 0.01 0.00
-5.2: 0.52 0.23 0.00 0.09 0.02 0.00
-5.0: 0.58 0.25 0.00 0.11 0.02 0.00
-4.8: 0.49 0.22 0.00 0.08 0.02 0.00
-4.6: 0.62 0.30 0.01 0.06 0.04 0.00
-4.4: 0.81 0.40 0.01 0.07 0.05 0.01
-4.2: 0.89 0.45 0.01 0.08 0.06 0.01
-4.0: 0.90 0.46 0.01 0.07 0.05 0.01
-3.8: 0.87 0.45 0.01 0.06 0.05 0.01
-3.6: 0.91 0.48 0.01 0.06 0.05 0.01
-3.4: 0.92 0.50 0.02 0.06 0.04 0.02
-3.2: 0.93 0.51 0.02 0.06 0.04 0.02
-3.0: 0.89 0.49 0.02 0.06 0.03 0.02
-2.8: 0.92 0.52 0.01 0.07 0.03 0.03
-2.6: 0.91 0.52 0.01 0.07 0.02 0.03
-2.4: 0.91 0.54 0.01 0.06 0.02 0.03
-2.2: 0.98 0.59 0.01 0.06 0.02 0.04
-2.0: 0.99 0.61 0.01 0.06 0.02 0.04
-1.8: 1.03 0.64 0.01 0.07 0.02 0.04
-1.6: 0.99 0.63 0.01 0.06 0.02 0.04
-1.4: 0.96 0.61 0.01 0.07 0.02 0.04
-1.2: 0.63 0.36 0.00 0.10 0.01 0.02
-1.0: 0.44 0.14 0.00 0.18 0.00 0.01
-0.8: 0.56 0.16 0.00 0.26 0.01 0.01
-0.6: 0.69 0.19 0.01 0.35 0.01 0.01
-0.4: 0.93 0.27 0.01 0.46 0.01 0.02
-0.2: 0.75 0.23 0.01 0.37 0.01 0.01
0.0: 0.33 0.11 0.00 0.16 0.00 0.01
0.2: 0.02 0.01 0.00 0.01 0.00 0.00
2.0: 0.01 0.00 0.00 0.00 0.00 0.00
2.2: 0.11 0.03 0.00 0.06 0.00 0.00
2.4: 0.21 0.05 0.01 0.11 0.00 0.01
2.6: 0.18 0.05 0.01 0.08 0.00 0.01
2.8: 0.24 0.06 0.01 0.11 0.00 0.01
3.0: 0.16 0.04 0.01 0.07 0.00 0.01
3.2: 0.04 0.01 0.00 0.02 0.00 0.00
3.6: 0.04 0.00 0.01 0.00 0.00 0.01
3.8: 0.38 0.04 0.13 0.01 0.02 0.05
4.0: 0.51 0.04 0.18 0.01 0.03 0.08
4.2: 0.60 0.05 0.20 0.01 0.04 0.11
4.4: 0.60 0.05 0.20 0.01 0.04 0.12
4.6: 0.55 0.04 0.16 0.01 0.04 0.14
4.8: 0.75 0.04 0.20 0.01 0.05 0.27
5.0: 0.88 0.04 0.19 0.01 0.04 0.41
5.2: 1.33 0.05 0.21 0.01 0.05 0.78
5.4: 1.77 0.06 0.21 0.01 0.07 1.17

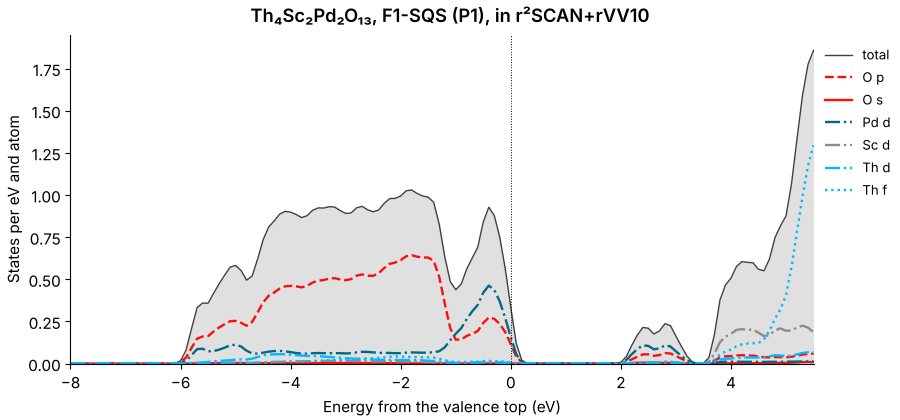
Density of states of F1-SQS, smeared by 0.1 eV. The gap on the k-mesh is 2.18 eV. The valence top has most weight on Pd d, and the conduction bottom on Pd d. No bands along a path were calculated for this cell of 42 atoms.

F2-1, one ordering of polymorph F2, has 42 atoms in the cell that was calculated.
Its relaxation, from the learned potential's structure, with the volume in Å³/atom, the pressure in GPa, the largest force in eV/Å and the energy in meV/atom above the last step's:
13.706 -3.93 0.182 +4.20
13.351 +0.32 0.023 +0.02
13.376 -0.04 0.007 0.00
Relaxed:
P-1; a 3.873, b 12.017, c 12.379, α 90.6, β 99.0, γ 98.9
Th 1a 0.000 0.000 0.000
Th 2i 0.588 0.271 0.898
Th 2i 0.352 0.972 0.731
Th 2i 0.944 0.240 0.620
Th 1h 0.500 0.500 0.500
Sc 2i 0.169 0.267 0.161
Sc 2i 0.180 0.504 0.779
Pd 1c 0.000 0.500 0.000
Pd 2i 0.564 0.267 0.374
Pd 1f 0.500 0.000 0.500
O 2i 0.845 0.037 0.639
O 2i 0.705 0.227 0.232
O 2i 0.218 0.626 0.913
O 2i 0.031 0.451 0.608
O 2i 0.074 0.326 0.796
O 2i 0.885 0.914 0.825
O 2i 0.458 0.183 0.716
O 2i 0.417 0.304 0.519
O 2i 0.111 0.212 0.997
O 2i 0.669 0.463 0.858
O 2i 0.490 0.065 0.907
O 2i 0.617 0.604 0.707
O 2i 0.774 0.136 0.442
Th has 8 O at 2.32–2.78 Å; Sc has 6 O at 2.10–2.34 Å; Pd has 4 O at 2.00–2.04 Å.
By those neighbours, the Th polyhedra share corners and edges with one another and form a three-dimensional network; the Sc polyhedra share corners with one another and form chains; the Pd polyhedra share corners with one another and form isolated groups. All the bonds between cations and anions together form a three-dimensional network.

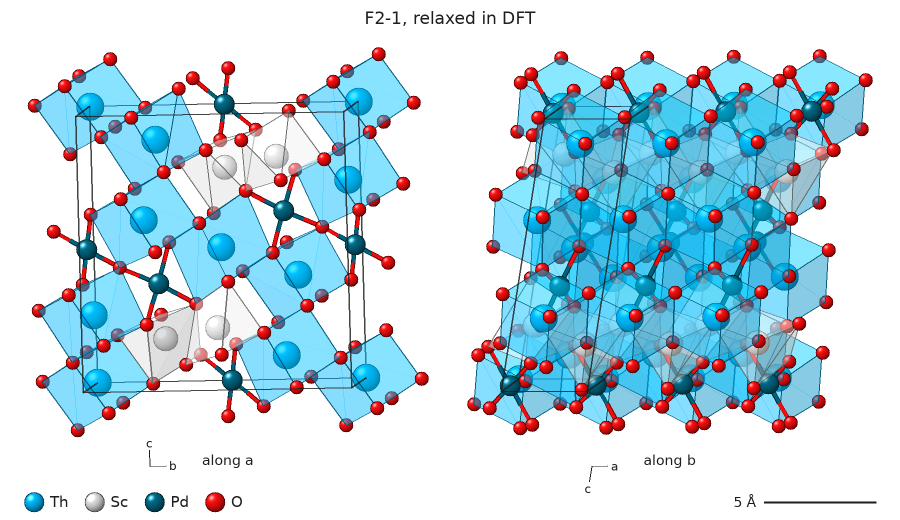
F2-1, relaxed in DFT, seen along a (left) and along b (right), with its conventional cell outlined. Polyhedra are drawn round Th and Sc.

Volume 13.38 Å³/atom. Energy +5.8 meV/atom above DFT's lowest, where the learned potential had +3.8 above its own lowest of these.
On the final k-mesh, 6×2×2, the largest force is 0.010 eV/Å.
The gap is 2.21 eV, and the smallest direct one 2.24 eV.
The valence top lies at k = (0.500, 0.500, 0.500) in the calculated cell's axes, and is, by the weights at the k-mesh's own edge, 54% Pd d and 39% O p. Its inverse masses along x, y and z are 0.12, 0.13 and 0.04 per electron mass.
The conduction bottom lies at k = (0.000, 0.500, 0.500) in the calculated cell's axes, and is, by the weights at the k-mesh's own edge, 61% Pd d, 27% O p, 4% Th f and 4% O s. Its inverse masses along x, y and z are 0.42, 0.61 and 0.56 per electron mass.
The relaxation and the bands in r²SCAN+rVV10 took 3793 s on 16 CPU cores (AMD EPYC).
In our DFT code, on that code's own k-mesh, r²SCAN without rVV10 gives a gap of 2.23 eV and the hybrid with 18.9% exact exchange 4.11 eV. That share is 1/ε∞, with ε∞ = 5.29 from r²SCAN's linear response for F3-1, since this one's own ε∞ wasn't calculated. Adding the shift gives 4.09 eV.
The density of states per eV and atom, smeared by 0.1 eV, against the energy in eV from the valence top. An orbital's share counts only what lies in the atoms' spheres. Energies with no states are left out. Columns: total, O p, Sc d, Pd d, Th d, Th f.
-6.0: 0.11 0.05 0.00 0.03 0.00 0.00
-5.8: 0.13 0.06 0.00 0.04 0.00 0.00
-5.6: 0.07 0.03 0.00 0.01 0.00 0.00
-5.4: 0.36 0.16 0.00 0.07 0.01 0.00
-5.2: 0.67 0.30 0.01 0.13 0.02 0.00
-5.0: 0.61 0.27 0.00 0.12 0.02 0.00
-4.8: 0.47 0.21 0.00 0.08 0.02 0.00
-4.6: 0.60 0.28 0.00 0.07 0.04 0.00
-4.4: 0.74 0.36 0.01 0.07 0.05 0.01
-4.2: 0.90 0.44 0.01 0.08 0.06 0.01
-4.0: 0.95 0.48 0.01 0.07 0.06 0.01
-3.8: 0.87 0.45 0.01 0.06 0.05 0.01
-3.6: 0.91 0.48 0.01 0.07 0.05 0.01
-3.4: 0.87 0.46 0.01 0.06 0.04 0.02
-3.2: 0.89 0.48 0.01 0.06 0.04 0.02
-3.0: 0.94 0.52 0.02 0.06 0.04 0.02
-2.8: 0.93 0.52 0.01 0.07 0.03 0.03
-2.6: 0.91 0.52 0.01 0.07 0.02 0.03
-2.4: 0.98 0.58 0.01 0.07 0.02 0.04
-2.2: 1.06 0.64 0.01 0.07 0.02 0.05
-2.0: 1.02 0.62 0.01 0.07 0.02 0.05
-1.8: 1.02 0.64 0.01 0.06 0.02 0.04
-1.6: 1.02 0.65 0.01 0.06 0.02 0.04
-1.4: 0.89 0.56 0.01 0.07 0.01 0.03
-1.2: 0.65 0.38 0.00 0.09 0.01 0.02
-1.0: 0.57 0.22 0.00 0.20 0.01 0.01
-0.8: 0.45 0.13 0.00 0.20 0.00 0.01
-0.6: 0.61 0.18 0.01 0.29 0.01 0.01
-0.4: 1.01 0.31 0.01 0.50 0.01 0.02
-0.2: 0.83 0.26 0.01 0.41 0.01 0.01
0.0: 0.31 0.10 0.00 0.15 0.00 0.01
0.2: 0.01 0.00 0.00 0.01 0.00 0.00
2.2: 0.06 0.01 0.00 0.03 0.00 0.00
2.4: 0.17 0.05 0.00 0.09 0.00 0.01
2.6: 0.17 0.05 0.01 0.08 0.00 0.01
2.8: 0.28 0.08 0.02 0.13 0.00 0.01
3.0: 0.20 0.06 0.01 0.09 0.00 0.01
3.2: 0.06 0.02 0.00 0.03 0.00 0.00
3.8: 0.11 0.01 0.03 0.00 0.01 0.02
4.0: 0.40 0.03 0.10 0.01 0.03 0.08
4.2: 0.55 0.05 0.12 0.01 0.04 0.14
4.4: 0.58 0.05 0.15 0.01 0.04 0.15
4.6: 0.63 0.05 0.20 0.01 0.03 0.16
4.8: 0.66 0.04 0.22 0.01 0.03 0.20
5.0: 1.08 0.05 0.28 0.01 0.05 0.48
5.2: 1.50 0.05 0.26 0.01 0.06 0.87
5.4: 1.74 0.06 0.20 0.01 0.07 1.15

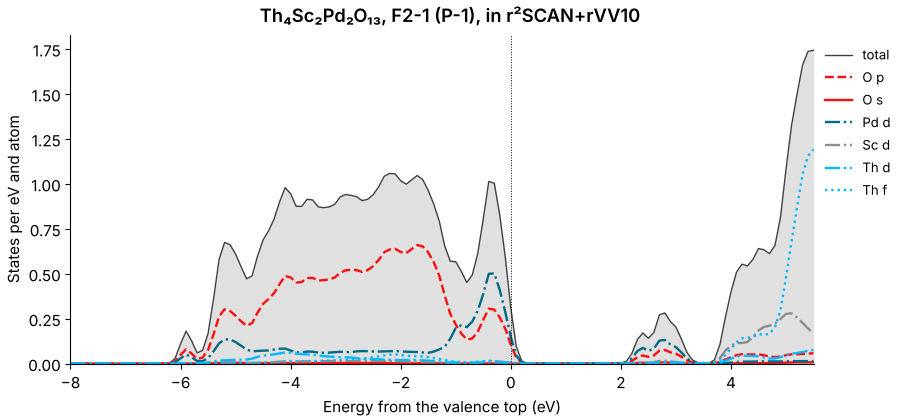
Density of states of F2-1, smeared by 0.1 eV. The gap on the k-mesh is 2.21 eV. The valence top has most weight on Pd d, and the conduction bottom on Pd d. No bands along a path were calculated for this cell of 42 atoms.

F3-1, one ordering of polymorph F3, has 21 atoms in the cell that was calculated.
Its relaxation, from the learned potential's structure, with the volume in Å³/atom, the pressure in GPa, the largest force in eV/Å and the energy in meV/atom above the last step's:
13.658 -4.01 0.145 +4.54
13.299 +0.33 0.021 +0.05
13.326 -0.02 0.004 0.00
Relaxed:
C2; a 16.773, b 3.899, c 8.660, α 90.0, β 98.8, γ 90.0
Th 4c 0.953 0.479 0.762
Th 4c 0.848 0.985 0.068
Sc 4c 0.757 0.953 0.661
Pd 4c 0.598 0.276 0.583
O 4c 0.671 0.049 0.448
O 2b 0.000 0.506 0.500
O 4c 0.925 0.483 0.027
O 4c 0.797 0.981 0.316
O 4c 0.627 0.492 0.205
O 4c 0.968 0.983 0.260
O 4c 0.728 0.977 0.889
Th has 8 O at 2.34–2.55 Å; Sc has 6 O at 2.07–2.28 Å; Pd has 4 O at 2.00–2.05 Å.
By those neighbours, the Th polyhedra share corners and edges with one another and form a three-dimensional network; the Sc polyhedra share corners with one another and form chains; the Pd polyhedra share corners with one another and form isolated groups. All the bonds between cations and anions together form a three-dimensional network.

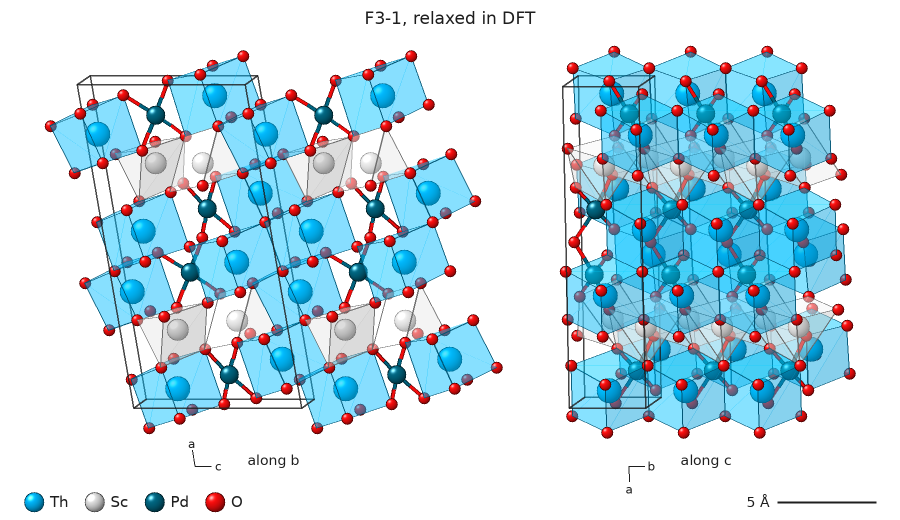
F3-1, relaxed in DFT, seen along b (left) and along c (right), with its conventional cell outlined. Polyhedra are drawn round Th and Sc.

Volume 13.33 Å³/atom. Energy 0.0 meV/atom above DFT's lowest, where the learned potential had 0.0 above its own lowest of these.
On the final k-mesh, 6×3×3, the largest force is 0.004 eV/Å.
The gap is 2.34 eV, and the smallest direct one 2.39 eV.
The valence top lies at C, and is, by the weights at the k-mesh's own edge, 56% Pd d and 37% O p. Its inverse masses along x, y and z are 0.06, 0.07 and 0.09 per electron mass.
The conduction bottom lies at Y_2, and is, by the weights at the k-mesh's own edge, 59% Pd d, 28% O p, 4% Sc d, 4% O s and 3% Th f. Its inverse masses along x, y and z are 0.97, 0.40 and 0.05 per electron mass.
The relaxation and the bands in r²SCAN+rVV10 took 1752 s on 16 CPU cores (Intel(R) Xeon(R) Processor).
In our DFT code, on that code's own k-mesh, r²SCAN without rVV10 gives a gap of 2.36 eV and the hybrid with 18.9% exact exchange 4.24 eV. That share is 1/ε∞, with ε∞ = 5.29 from r²SCAN's linear response for this state. Adding the shift gives 4.23 eV.
The bands nearest the valence top, in eV from it:
Γ: -1.10 -1.00 -0.96 -0.47 -0.42 -0.36 -0.17 -0.07 2.72 2.78 4.27 4.28 4.55 4.60 4.70 4.82
C: -0.86 -0.62 -0.57 -0.50 -0.47 -0.32 -0.29 0.00 2.55 2.87 3.96 4.09 4.29 4.53 4.55 4.85
C_2: -0.86 -0.62 -0.57 -0.50 -0.47 -0.32 -0.29 0.00 2.55 2.87 3.96 4.09 4.29 4.53 4.55 4.85
Y_2: -0.97 -0.96 -0.59 -0.52 -0.48 -0.44 -0.25 -0.05 2.34 3.11 4.18 4.28 4.63 4.73 4.90 4.92
M_2: -1.03 -0.99 -0.70 -0.53 -0.44 -0.41 -0.21 -0.03 2.36 3.06 3.93 4.33 4.41 4.54 4.90 4.95
D: -0.84 -0.60 -0.57 -0.51 -0.46 -0.30 -0.30 -0.01 2.60 2.82 4.03 4.06 4.36 4.36 4.48 4.83
D_2: -0.84 -0.60 -0.57 -0.51 -0.46 -0.30 -0.30 -0.01 2.60 2.82 4.03 4.06 4.36 4.36 4.48 4.83
A: -1.01 -0.97 -0.93 -0.47 -0.40 -0.38 -0.18 -0.04 2.73 2.76 4.06 4.16 4.55 4.62 4.84 4.96
L_2: -0.84 -0.61 -0.60 -0.50 -0.45 -0.34 -0.25 -0.01 2.59 2.82 4.01 4.09 4.34 4.36 4.47 4.83
V_2: -0.82 -0.68 -0.58 -0.48 -0.45 -0.36 -0.25 -0.01 2.54 2.86 3.99 4.08 4.30 4.42 4.59 4.85
0.1 of the way from Γ to C: -1.09 -0.98 -0.93 -0.47 -0.43 -0.36 -0.17 -0.07 2.72 2.78 4.26 4.27 4.55 4.61 4.71 4.82
0.2 of the way from Γ to C: -1.07 -0.92 -0.87 -0.47 -0.43 -0.35 -0.18 -0.05 2.70 2.79 4.24 4.25 4.52 4.64 4.76 4.84
0.3 of the way from Γ to C: -1.06 -0.85 -0.80 -0.46 -0.44 -0.34 -0.19 -0.03 2.67 2.80 4.20 4.22 4.46 4.68 4.79 4.86
0.4 of the way from Γ to C: -1.04 -0.79 -0.73 -0.45 -0.45 -0.33 -0.20 -0.02 2.64 2.80 4.17 4.19 4.39 4.71 4.78 4.84
0.5 of the way from Γ to C: -1.02 -0.73 -0.68 -0.46 -0.45 -0.31 -0.21 -0.01 2.60 2.81 4.16 4.16 4.33 4.70 4.73 4.79
0.6 of the way from Γ to C: -0.98 -0.68 -0.62 -0.47 -0.45 -0.29 -0.23 0.00 2.57 2.80 4.13 4.15 4.29 4.61 4.66 4.79
0.7 of the way from Γ to C: -0.95 -0.65 -0.58 -0.47 -0.47 -0.29 -0.26 0.01 2.55 2.81 4.10 4.15 4.28 4.52 4.57 4.81
0.8 of the way from Γ to C: -0.91 -0.62 -0.56 -0.48 -0.47 -0.30 -0.28 0.01 2.54 2.82 4.06 4.13 4.28 4.47 4.49 4.83
0.9 of the way from Γ to C: -0.88 -0.61 -0.56 -0.49 -0.47 -0.31 -0.29 0.00 2.54 2.84 4.02 4.10 4.29 4.47 4.50 4.86
0.1 of the way from C_2 to Y_2: -0.84 -0.65 -0.58 -0.50 -0.47 -0.32 -0.28 -0.01 2.56 2.89 3.93 4.12 4.29 4.61 4.62 4.83
0.2 of the way from C_2 to Y_2: -0.84 -0.68 -0.58 -0.49 -0.49 -0.33 -0.27 -0.02 2.57 2.90 3.92 4.18 4.30 4.66 4.68 4.86
0.3 of the way from C_2 to Y_2: -0.84 -0.71 -0.58 -0.50 -0.49 -0.33 -0.26 -0.04 2.56 2.92 3.93 4.27 4.33 4.69 4.70 4.89
0.4 of the way from C_2 to Y_2: -0.86 -0.76 -0.58 -0.51 -0.48 -0.34 -0.26 -0.05 2.54 2.94 3.96 4.35 4.37 4.69 4.73 4.92
0.5 of the way from C_2 to Y_2: -0.88 -0.80 -0.58 -0.52 -0.48 -0.36 -0.25 -0.05 2.50 2.97 4.00 4.37 4.45 4.72 4.76 4.91
0.6 of the way from C_2 to Y_2: -0.90 -0.85 -0.58 -0.51 -0.48 -0.39 -0.25 -0.06 2.46 3.01 4.04 4.38 4.52 4.75 4.80 4.87
0.7 of the way from C_2 to Y_2: -0.92 -0.89 -0.58 -0.51 -0.48 -0.42 -0.25 -0.06 2.41 3.05 4.07 4.37 4.56 4.78 4.84 4.85
0.8 of the way from C_2 to Y_2: -0.94 -0.94 -0.59 -0.50 -0.50 -0.44 -0.25 -0.05 2.38 3.08 4.11 4.34 4.60 4.76 4.86 4.88
0.9 of the way from C_2 to Y_2: -0.96 -0.95 -0.59 -0.51 -0.49 -0.44 -0.25 -0.05 2.35 3.10 4.15 4.30 4.62 4.74 4.89 4.91
0.1 of the way from Y_2 to Γ: -0.98 -0.95 -0.60 -0.52 -0.49 -0.43 -0.25 -0.05 2.35 3.11 4.18 4.28 4.62 4.73 4.89 4.92
0.2 of the way from Y_2 to Γ: -0.99 -0.95 -0.64 -0.52 -0.48 -0.40 -0.24 -0.05 2.36 3.10 4.18 4.28 4.59 4.74 4.87 4.93
0.3 of the way from Y_2 to Γ: -1.01 -0.95 -0.69 -0.53 -0.47 -0.37 -0.23 -0.06 2.39 3.08 4.19 4.29 4.55 4.74 4.85 4.93
0.4 of the way from Y_2 to Γ: -1.03 -0.95 -0.74 -0.53 -0.46 -0.35 -0.23 -0.07 2.42 3.05 4.20 4.31 4.51 4.73 4.82 4.92
0.5 of the way from Y_2 to Γ: -1.05 -0.96 -0.79 -0.53 -0.45 -0.34 -0.21 -0.07 2.46 3.01 4.21 4.33 4.47 4.72 4.79 4.90
0.6 of the way from Y_2 to Γ: -1.07 -0.97 -0.84 -0.52 -0.43 -0.34 -0.20 -0.07 2.51 2.97 4.22 4.34 4.45 4.72 4.76 4.87
0.7 of the way from Y_2 to Γ: -1.08 -0.98 -0.89 -0.51 -0.43 -0.34 -0.19 -0.07 2.57 2.92 4.23 4.33 4.46 4.71 4.72 4.85
0.8 of the way from Y_2 to Γ: -1.09 -0.99 -0.92 -0.49 -0.42 -0.35 -0.18 -0.07 2.62 2.87 4.25 4.32 4.49 4.67 4.70 4.83
0.9 of the way from Y_2 to Γ: -1.10 -1.00 -0.95 -0.48 -0.42 -0.36 -0.18 -0.07 2.68 2.81 4.26 4.29 4.53 4.62 4.70 4.82
0.1 of the way from Γ to M_2: -1.10 -1.01 -0.95 -0.48 -0.42 -0.36 -0.17 -0.07 2.68 2.82 4.23 4.30 4.52 4.64 4.71 4.82
0.2 of the way from Γ to M_2: -1.09 -1.01 -0.93 -0.49 -0.43 -0.35 -0.18 -0.07 2.62 2.88 4.17 4.32 4.49 4.69 4.74 4.82
0.3 of the way from Γ to M_2: -1.10 -1.00 -0.91 -0.50 -0.43 -0.34 -0.18 -0.07 2.56 2.94 4.11 4.33 4.46 4.72 4.79 4.85
0.4 of the way from Γ to M_2: -1.11 -1.00 -0.88 -0.52 -0.43 -0.33 -0.19 -0.06 2.51 2.98 4.05 4.34 4.43 4.72 4.82 4.92
0.5 of the way from Γ to M_2: -1.07 -0.99 -0.85 -0.52 -0.44 -0.33 -0.20 -0.06 2.46 3.02 4.00 4.35 4.41 4.70 4.84 4.97
0.6 of the way from Γ to M_2: -1.05 -0.99 -0.81 -0.53 -0.44 -0.34 -0.20 -0.05 2.43 3.04 3.97 4.36 4.38 4.66 4.86 4.97
0.7 of the way from Γ to M_2: -1.03 -0.99 -0.77 -0.53 -0.45 -0.35 -0.21 -0.04 2.40 3.06 3.95 4.36 4.38 4.62 4.88 4.96
0.8 of the way from Γ to M_2: -1.03 -0.99 -0.73 -0.53 -0.45 -0.38 -0.21 -0.04 2.37 3.06 3.94 4.34 4.39 4.58 4.89 4.96
0.9 of the way from Γ to M_2: -1.03 -0.99 -0.70 -0.53 -0.45 -0.40 -0.21 -0.03 2.36 3.06 3.94 4.33 4.41 4.55 4.90 4.95
0.1 of the way from M_2 to D: -1.01 -0.98 -0.69 -0.53 -0.43 -0.40 -0.21 -0.03 2.37 3.05 3.94 4.33 4.42 4.52 4.89 4.96
0.2 of the way from M_2 to D: -0.98 -0.97 -0.68 -0.54 -0.43 -0.38 -0.22 -0.04 2.40 3.03 3.94 4.31 4.45 4.48 4.90 4.96
0.3 of the way from M_2 to D: -0.96 -0.91 -0.67 -0.53 -0.42 -0.36 -0.23 -0.06 2.44 2.99 3.95 4.28 4.42 4.49 4.92 4.94
0.4 of the way from M_2 to D: -0.93 -0.85 -0.65 -0.53 -0.42 -0.34 -0.25 -0.07 2.50 2.95 3.96 4.25 4.36 4.53 4.91 4.93
0.5 of the way from M_2 to D: -0.89 -0.80 -0.63 -0.52 -0.42 -0.32 -0.26 -0.07 2.55 2.92 3.97 4.20 4.30 4.56 4.87 4.92
0.6 of the way from M_2 to D: -0.85 -0.74 -0.62 -0.51 -0.43 -0.32 -0.28 -0.07 2.59 2.89 3.99 4.15 4.26 4.56 4.84 4.87
0.7 of the way from M_2 to D: -0.81 -0.70 -0.61 -0.51 -0.44 -0.31 -0.29 -0.05 2.61 2.87 4.00 4.09 4.25 4.52 4.80 4.83
0.8 of the way from M_2 to D: -0.80 -0.66 -0.61 -0.51 -0.45 -0.31 -0.30 -0.04 2.62 2.85 4.02 4.05 4.26 4.45 4.70 4.85
0.9 of the way from M_2 to D: -0.81 -0.62 -0.59 -0.51 -0.45 -0.30 -0.30 -0.03 2.61 2.84 4.03 4.04 4.30 4.40 4.58 4.86
0.1 of the way from D_2 to A: -0.86 -0.60 -0.56 -0.50 -0.48 -0.30 -0.28 -0.01 2.58 2.80 4.05 4.09 4.34 4.35 4.48 4.81
0.2 of the way from D_2 to A: -0.87 -0.61 -0.56 -0.49 -0.48 -0.28 -0.28 0.00 2.58 2.77 4.09 4.14 4.28 4.35 4.57 4.81
0.3 of the way from D_2 to A: -0.88 -0.64 -0.61 -0.48 -0.46 -0.28 -0.26 0.00 2.58 2.75 4.12 4.19 4.25 4.37 4.65 4.81
0.4 of the way from D_2 to A: -0.89 -0.68 -0.67 -0.47 -0.44 -0.29 -0.24 -0.01 2.60 2.74 4.12 4.21 4.28 4.41 4.69 4.83
0.5 of the way from D_2 to A: -0.92 -0.74 -0.73 -0.47 -0.42 -0.31 -0.22 -0.01 2.63 2.74 4.12 4.19 4.33 4.50 4.70 4.86
0.6 of the way from D_2 to A: -0.95 -0.80 -0.80 -0.47 -0.40 -0.33 -0.21 -0.02 2.67 2.74 4.12 4.15 4.40 4.61 4.70 4.89
0.7 of the way from D_2 to A: -0.98 -0.87 -0.85 -0.47 -0.39 -0.35 -0.20 -0.02 2.70 2.74 4.12 4.13 4.46 4.68 4.73 4.90
0.8 of the way from D_2 to A: -1.00 -0.92 -0.89 -0.47 -0.39 -0.36 -0.19 -0.03 2.73 2.73 4.08 4.14 4.51 4.66 4.81 4.92
0.9 of the way from D_2 to A: -1.01 -0.96 -0.92 -0.47 -0.39 -0.37 -0.19 -0.03 2.73 2.75 4.07 4.16 4.54 4.63 4.83 4.95
0.1 of the way from A to Γ: -1.01 -0.98 -0.93 -0.47 -0.40 -0.38 -0.18 -0.04 2.73 2.76 4.06 4.17 4.55 4.62 4.84 4.96
0.2 of the way from A to Γ: -1.00 -0.99 -0.93 -0.47 -0.40 -0.37 -0.18 -0.04 2.73 2.76 4.06 4.19 4.56 4.62 4.83 4.95
0.3 of the way from A to Γ: -1.01 -0.99 -0.93 -0.47 -0.40 -0.37 -0.18 -0.04 2.73 2.76 4.07 4.22 4.57 4.61 4.83 4.93
0.4 of the way from A to Γ: -1.03 -0.98 -0.94 -0.47 -0.41 -0.37 -0.18 -0.05 2.73 2.76 4.08 4.24 4.58 4.61 4.82 4.89
0.5 of the way from A to Γ: -1.05 -0.98 -0.95 -0.47 -0.41 -0.37 -0.18 -0.05 2.73 2.76 4.11 4.26 4.58 4.63 4.79 4.86
0.6 of the way from A to Γ: -1.07 -0.98 -0.95 -0.47 -0.41 -0.37 -0.18 -0.06 2.73 2.77 4.14 4.28 4.57 4.64 4.75 4.83
0.7 of the way from A to Γ: -1.08 -0.99 -0.96 -0.47 -0.42 -0.36 -0.17 -0.07 2.73 2.77 4.18 4.29 4.57 4.64 4.72 4.82
0.8 of the way from A to Γ: -1.09 -1.00 -0.96 -0.47 -0.42 -0.36 -0.17 -0.07 2.73 2.77 4.21 4.29 4.56 4.62 4.71 4.81
0.9 of the way from A to Γ: -1.10 -1.00 -0.96 -0.47 -0.42 -0.36 -0.17 -0.07 2.72 2.77 4.25 4.29 4.55 4.60 4.70 4.81
0.1 of the way from L_2 to Γ: -0.84 -0.62 -0.61 -0.49 -0.45 -0.33 -0.26 -0.01 2.59 2.81 4.02 4.10 4.32 4.35 4.53 4.83
0.2 of the way from L_2 to Γ: -0.84 -0.64 -0.62 -0.48 -0.45 -0.31 -0.26 -0.01 2.58 2.81 4.05 4.13 4.28 4.36 4.62 4.81
0.3 of the way from L_2 to Γ: -0.86 -0.67 -0.64 -0.47 -0.45 -0.29 -0.26 -0.02 2.58 2.80 4.05 4.17 4.29 4.38 4.70 4.80
0.4 of the way from L_2 to Γ: -0.90 -0.70 -0.67 -0.46 -0.45 -0.29 -0.24 -0.02 2.59 2.81 4.05 4.21 4.35 4.41 4.75 4.82
0.5 of the way from L_2 to Γ: -0.95 -0.75 -0.71 -0.45 -0.44 -0.30 -0.22 -0.02 2.60 2.82 4.04 4.26 4.38 4.49 4.76 4.86
0.6 of the way from L_2 to Γ: -1.00 -0.80 -0.76 -0.46 -0.44 -0.32 -0.20 -0.03 2.62 2.83 4.05 4.30 4.40 4.60 4.77 4.88
0.7 of the way from L_2 to Γ: -1.04 -0.87 -0.82 -0.46 -0.44 -0.33 -0.19 -0.04 2.64 2.83 4.09 4.31 4.45 4.68 4.77 4.86
0.8 of the way from L_2 to Γ: -1.07 -0.93 -0.88 -0.47 -0.43 -0.35 -0.18 -0.05 2.67 2.82 4.16 4.30 4.50 4.69 4.76 4.82
0.9 of the way from L_2 to Γ: -1.09 -0.98 -0.93 -0.47 -0.43 -0.36 -0.18 -0.07 2.70 2.79 4.23 4.29 4.54 4.63 4.72 4.82
0.1 of the way from Γ to V_2: -1.09 -0.98 -0.93 -0.47 -0.43 -0.36 -0.18 -0.07 2.71 2.79 4.26 4.28 4.54 4.62 4.71 4.82
0.2 of the way from Γ to V_2: -1.07 -0.93 -0.87 -0.47 -0.43 -0.35 -0.18 -0.05 2.67 2.81 4.22 4.26 4.51 4.65 4.76 4.84
0.3 of the way from Γ to V_2: -1.05 -0.86 -0.80 -0.47 -0.44 -0.34 -0.19 -0.04 2.64 2.83 4.19 4.25 4.46 4.68 4.79 4.85
0.4 of the way from Γ to V_2: -1.02 -0.81 -0.74 -0.46 -0.44 -0.33 -0.20 -0.03 2.61 2.84 4.15 4.23 4.41 4.71 4.78 4.85
0.5 of the way from Γ to V_2: -0.99 -0.75 -0.68 -0.47 -0.44 -0.32 -0.22 -0.01 2.59 2.84 4.13 4.20 4.36 4.68 4.75 4.84
0.6 of the way from Γ to V_2: -0.95 -0.71 -0.64 -0.47 -0.44 -0.31 -0.23 -0.01 2.57 2.83 4.10 4.18 4.33 4.58 4.75 4.82
0.7 of the way from Γ to V_2: -0.90 -0.68 -0.61 -0.48 -0.45 -0.31 -0.25 -0.01 2.56 2.83 4.07 4.16 4.31 4.49 4.71 4.81
0.8 of the way from Γ to V_2: -0.86 -0.67 -0.59 -0.48 -0.45 -0.33 -0.25 -0.01 2.55 2.84 4.04 4.12 4.30 4.43 4.66 4.82
0.9 of the way from Γ to V_2: -0.83 -0.67 -0.58 -0.48 -0.45 -0.35 -0.25 -0.01 2.54 2.85 4.00 4.09 4.30 4.42 4.61 4.85
The density of states per eV and atom, smeared by 0.1 eV, against the energy in eV from the valence top. An orbital's share counts only what lies in the atoms' spheres. Energies with no states are left out. Columns: total, O p, Sc d, Pd d, Th d, Th f.
-5.8: 0.01 0.01 0.00 0.00 0.00 0.00
-5.6: 0.23 0.10 0.00 0.06 0.00 0.00
-5.4: 0.37 0.16 0.00 0.09 0.01 0.00
-5.2: 0.57 0.25 0.00 0.10 0.02 0.00
-5.0: 0.72 0.32 0.01 0.14 0.02 0.00
-4.8: 0.48 0.22 0.00 0.09 0.02 0.00
-4.6: 0.62 0.29 0.01 0.07 0.04 0.00
-4.4: 0.78 0.38 0.01 0.07 0.05 0.01
-4.2: 0.97 0.48 0.01 0.09 0.06 0.01
-4.0: 0.89 0.45 0.01 0.07 0.06 0.01
-3.8: 0.81 0.42 0.01 0.06 0.05 0.01
-3.6: 0.82 0.43 0.01 0.05 0.05 0.01
-3.4: 0.81 0.44 0.01 0.05 0.04 0.01
-3.2: 0.99 0.54 0.02 0.06 0.04 0.02
-3.0: 0.90 0.50 0.02 0.06 0.03 0.02
-2.8: 0.92 0.51 0.01 0.07 0.03 0.03
-2.6: 0.99 0.56 0.01 0.07 0.03 0.03
-2.4: 0.98 0.57 0.01 0.07 0.02 0.04
-2.2: 1.01 0.61 0.01 0.06 0.02 0.04
-2.0: 1.00 0.62 0.01 0.06 0.02 0.04
-1.8: 0.93 0.58 0.01 0.06 0.02 0.04
-1.6: 1.00 0.62 0.01 0.08 0.02 0.04
-1.4: 0.92 0.59 0.01 0.07 0.02 0.03
-1.2: 0.72 0.46 0.00 0.06 0.01 0.03
-1.0: 0.54 0.22 0.00 0.18 0.01 0.01
-0.8: 0.56 0.17 0.00 0.25 0.01 0.01
-0.6: 0.77 0.22 0.01 0.38 0.01 0.01
-0.4: 1.03 0.32 0.01 0.51 0.01 0.01
-0.2: 0.62 0.18 0.01 0.31 0.00 0.01
0.0: 0.38 0.13 0.00 0.19 0.00 0.01
0.2: 0.03 0.01 0.00 0.01 0.00 0.00
2.2: 0.01 0.00 0.00 0.00 0.00 0.00
2.4: 0.14 0.04 0.00 0.07 0.00 0.00
2.6: 0.31 0.08 0.01 0.15 0.00 0.01
2.8: 0.30 0.08 0.01 0.14 0.00 0.01
3.0: 0.18 0.05 0.01 0.08 0.00 0.01
3.2: 0.02 0.01 0.00 0.01 0.00 0.00
3.8: 0.04 0.00 0.01 0.00 0.00 0.01
4.0: 0.38 0.03 0.09 0.01 0.03 0.08
4.2: 0.53 0.05 0.12 0.01 0.04 0.13
4.4: 0.61 0.05 0.13 0.01 0.04 0.18
4.6: 0.45 0.04 0.13 0.01 0.03 0.13
4.8: 0.80 0.05 0.26 0.01 0.04 0.25
5.0: 1.11 0.05 0.28 0.01 0.05 0.50
5.2: 1.68 0.06 0.26 0.01 0.06 1.01
5.4: 2.05 0.08 0.26 0.02 0.07 1.36
5.6: 1.81 0.07 0.18 0.01 0.08 1.22
5.8: 1.52 0.07 0.13 0.01 0.10 1.00
6.0: 1.93 0.09 0.20 0.01 0.10 1.29
6.2: 2.13 0.12 0.27 0.01 0.10 1.38
6.4: 1.77 0.12 0.29 0.01 0.13 0.97
6.6: 1.30 0.10 0.18 0.01 0.13 0.68
6.8: 1.08 0.10 0.18 0.01 0.16 0.45

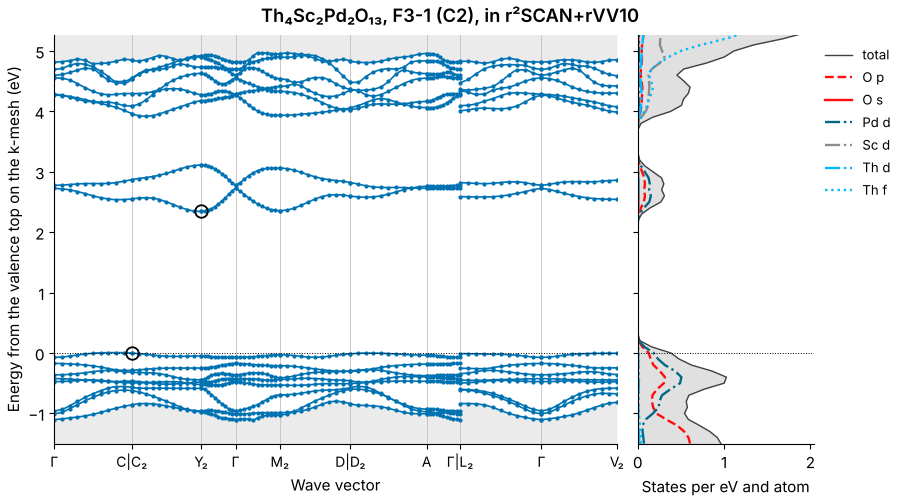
Bands and density of states of F3-1, in its cell of 21 atoms. The gap is 2.34 eV and indirect. The valence top lies at C with most weight on Pd d, and the conduction bottom at Y₂ with most on Pd d. Dots are calculated levels and lines join them in order of energy; only 16 bands round the valence top were kept, and any others lie in the grey areas. Rings mark the band edges.

S12, an ordered state, has 42 atoms in the cell that was calculated.
Its relaxation, from the learned potential's structure, with the volume in Å³/atom, the pressure in GPa, the largest force in eV/Å and the energy in meV/atom above the last step's:
14.214 -3.87 0.193 +4.73
13.847 +0.27 0.035 +0.03
13.870 0.00 0.013 0.00
Relaxed:
P1; a 3.947, b 11.168, c 13.358, α 86.9, β 82.3, γ 89.5
Th 0.443 0.357 0.650
Th 0.006 0.618 0.499
Th 0.445 0.858 0.657
Th 0.003 0.115 0.499
Th 0.126 0.139 0.196
Th 0.573 0.876 0.353
Th 0.572 0.376 0.354
Th 0.162 0.631 0.198
Sc 0.684 0.904 0.087
Sc 0.741 0.399 0.090
Sc 0.320 0.560 0.941
Sc 0.258 0.835 0.921
Pd 0.103 0.103 0.736
Pd 0.250 0.093 0.937
Pd 0.103 0.600 0.733
Pd 0.053 0.342 0.893
O 0.080 0.750 0.350
O 0.069 0.001 0.349
O 0.940 0.740 0.650
O 0.751 0.859 0.946
O 0.067 0.248 0.349
O 0.041 0.223 0.030
O 0.507 0.990 0.502
O 0.940 0.980 0.648
O 0.508 0.490 0.502
O 0.509 0.744 0.502
O 0.337 0.977 0.814
O 0.502 0.241 0.500
O 0.629 0.022 0.203
O 0.932 0.237 0.647
O 0.319 0.464 0.801
O 0.623 0.267 0.202
O 0.080 0.499 0.354
O 0.326 0.710 0.818
O 0.653 0.771 0.196
O 0.810 0.493 0.949
O 0.240 0.459 0.085
O 0.193 0.969 0.059
O 0.325 0.215 0.821
O 0.666 0.516 0.208
O 0.237 0.698 0.033
O 0.930 0.480 0.645
Th has 8 O at 2.27–2.69 Å; Sc has 5 or 6 O at 1.95–2.40 Å (uncounted ones from 2.42); Pd has 4 O at 1.97–2.20 Å.
By those neighbours, the Th polyhedra share edges with one another and form sheets; the Sc polyhedra share corners and edges with one another and form chains; the Pd polyhedra share corners and edges with one another and form isolated groups. All the bonds between cations and anions together form a three-dimensional network.

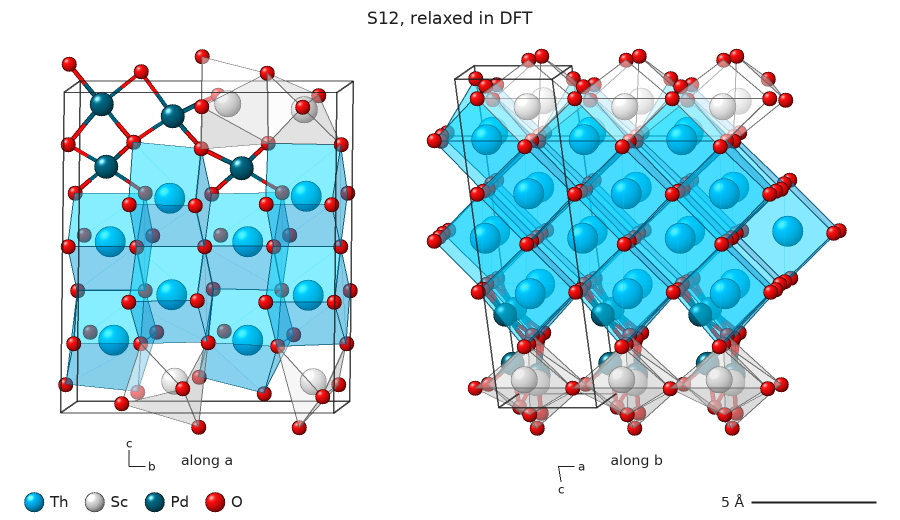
S12, relaxed in DFT, seen along a (left) and along b (right), with its conventional cell outlined. Polyhedra are drawn round Th and Sc.

Volume 13.87 Å³/atom. Energy +22.1 meV/atom above DFT's lowest, where the learned potential had +12.8 above its own lowest of these.
On the final k-mesh, 6×2×2, the largest force is 0.036 eV/Å.
The gap is 1.70 eV, and direct.
The valence top lies at k = (0.000, 0.500, 0.500) in the calculated cell's axes, and is, by the weights at the k-mesh's own edge, 58% Pd d and 37% O p. Its inverse masses along x, y and z are 0.03, 0.26 and 0.01 per electron mass.
The conduction bottom lies at k = (0.000, 0.500, 0.500) in the calculated cell's axes, and is, by the weights at the k-mesh's own edge, 59% Pd d and 31% O p. Its inverse masses along x, y and z are 0.08, 0.33 and 0.02 per electron mass.
The relaxation and the bands in r²SCAN+rVV10 took 11080 s on 16 CPU cores (Intel(R) Xeon(R) Processor).
In our DFT code, on that code's own k-mesh, r²SCAN without rVV10 gives a gap of 1.71 eV and the hybrid with 18.9% exact exchange 3.57 eV. That share is 1/ε∞, with ε∞ = 5.29 from r²SCAN's linear response for F3-1, since this one's own ε∞ wasn't calculated. Adding the shift gives 3.57 eV.
The density of states per eV and atom, smeared by 0.1 eV, against the energy in eV from the valence top. An orbital's share counts only what lies in the atoms' spheres. Energies with no states are left out. Columns: total, O p, Sc d, Pd d, Th d, Th f.
-6.4: 0.05 0.02 0.00 0.01 0.00 0.00
-6.2: 0.19 0.09 0.00 0.05 0.00 0.00
-6.0: 0.25 0.11 0.00 0.07 0.00 0.00
-5.8: 0.25 0.11 0.00 0.06 0.00 0.00
-5.6: 0.30 0.13 0.00 0.06 0.01 0.00
-5.4: 0.38 0.17 0.00 0.07 0.01 0.00
-5.2: 0.50 0.23 0.00 0.10 0.02 0.00
-5.0: 0.45 0.21 0.00 0.07 0.02 0.00
-4.8: 0.58 0.28 0.01 0.05 0.04 0.00
-4.6: 0.74 0.37 0.01 0.06 0.05 0.01
-4.4: 0.85 0.44 0.01 0.05 0.06 0.01
-4.2: 1.05 0.55 0.01 0.06 0.07 0.01
-4.0: 0.99 0.52 0.02 0.06 0.06 0.01
-3.8: 0.97 0.52 0.02 0.06 0.05 0.01
-3.6: 0.98 0.53 0.02 0.06 0.04 0.02
-3.4: 0.96 0.53 0.02 0.06 0.04 0.02
-3.2: 0.87 0.49 0.02 0.05 0.03 0.02
-3.0: 0.91 0.52 0.02 0.06 0.03 0.03
-2.8: 1.03 0.60 0.02 0.06 0.02 0.04
-2.6: 1.00 0.60 0.02 0.05 0.02 0.04
-2.4: 1.07 0.66 0.01 0.05 0.02 0.05
-2.2: 1.04 0.65 0.01 0.05 0.02 0.05
-2.0: 1.00 0.63 0.01 0.06 0.02 0.04
-1.8: 0.96 0.61 0.01 0.06 0.02 0.03
-1.6: 0.83 0.51 0.01 0.08 0.01 0.03
-1.4: 0.56 0.26 0.01 0.16 0.00 0.01
-1.2: 0.55 0.18 0.00 0.25 0.00 0.01
-1.0: 0.70 0.19 0.00 0.36 0.01 0.01
-0.8: 0.61 0.16 0.00 0.32 0.00 0.01
-0.6: 0.55 0.16 0.00 0.28 0.00 0.01
-0.4: 0.53 0.14 0.00 0.29 0.00 0.01
-0.2: 0.46 0.13 0.00 0.25 0.00 0.00
0.0: 0.22 0.07 0.00 0.12 0.00 0.00
0.2: 0.02 0.00 0.00 0.01 0.00 0.00
1.6: 0.09 0.02 0.00 0.04 0.00 0.00
1.8: 0.24 0.07 0.00 0.13 0.00 0.00
2.0: 0.15 0.04 0.00 0.08 0.00 0.00
2.2: 0.10 0.02 0.00 0.05 0.00 0.00
2.4: 0.14 0.04 0.00 0.07 0.00 0.01
2.6: 0.13 0.04 0.00 0.06 0.00 0.01
2.8: 0.11 0.03 0.00 0.05 0.00 0.00
3.0: 0.01 0.00 0.00 0.00 0.00 0.00
3.6: 0.07 0.01 0.00 0.00 0.01 0.03
3.8: 0.39 0.04 0.03 0.01 0.04 0.14
4.0: 0.63 0.05 0.07 0.01 0.05 0.24
4.2: 0.59 0.04 0.13 0.01 0.04 0.18
4.4: 0.63 0.04 0.18 0.01 0.03 0.19
4.6: 0.93 0.05 0.19 0.01 0.04 0.42
4.8: 1.35 0.05 0.16 0.01 0.04 0.86
5.0: 1.94 0.06 0.16 0.01 0.07 1.38

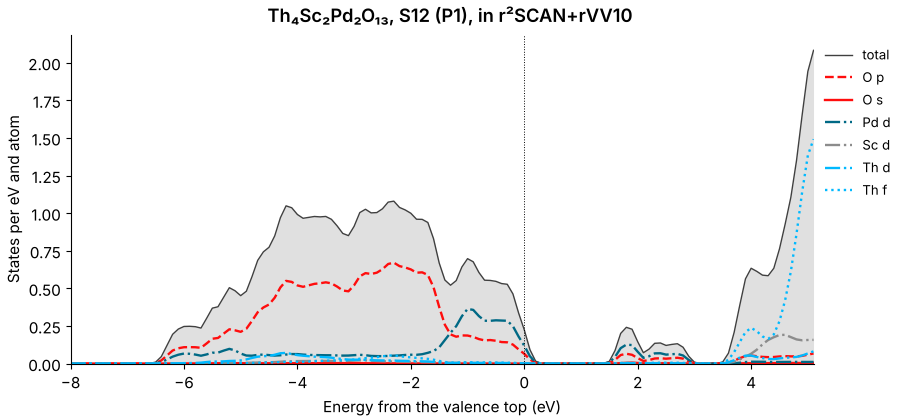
Density of states of S12, smeared by 0.1 eV. The gap on the k-mesh is 1.70 eV. The valence top has most weight on Pd d, and the conduction bottom on Pd d. No bands along a path were calculated for this cell of 42 atoms.

S17, an ordered state that relaxes into another polymorph, has 42 atoms in the cell that was calculated.
Its relaxation, from the learned potential's structure, with the volume in Å³/atom, the pressure in GPa, the largest force in eV/Å and the energy in meV/atom above the last step's:
14.134 -3.96 0.237 +17.68
13.754 +0.35 0.098 +12.83
13.782 +0.11 0.133 +12.50
13.822 -0.18 0.481 +11.41
13.860 -0.44 0.788 +9.99
13.894 -0.72 1.013 +9.13
13.909 -0.96 0.954 +7.20
13.877 -0.85 0.670 +2.89
13.791 -0.06 0.401 +0.65
13.802 -0.02 0.145 +0.19
13.796 -0.06 0.263 +0.19
13.792 0.00 0.102 +0.06
13.794 +0.01 0.161 +0.06
13.794 +0.05 0.034 0.00
Relaxed:
P1; a 3.952, b 10.993, c 13.446, α 91.3, β 97.2, γ 90.2
Th 0.543 0.638 0.655
Th 0.988 0.384 0.502
Th 0.550 0.139 0.661
Th 0.989 0.884 0.503
Th 0.870 0.877 0.206
Th 0.427 0.130 0.361
Th 0.422 0.628 0.353
Th 0.850 0.376 0.202
Sc 0.339 0.107 0.103
Sc 0.299 0.609 0.081
Sc 0.701 0.427 0.943
Sc 0.762 0.135 0.931
Pd 0.877 0.890 0.738
Pd 0.428 0.897 0.900
Pd 0.894 0.391 0.739
Pd 0.980 0.648 0.886
O 0.923 0.255 0.356
O 0.929 0.003 0.355
O 0.062 0.257 0.654
O 0.264 0.077 0.951
O 0.923 0.756 0.350
O 0.250 0.764 0.984
O 0.488 0.011 0.507
O 0.052 0.016 0.650
O 0.485 0.511 0.503
O 0.489 0.259 0.507
O 0.633 0.018 0.809
O 0.485 0.758 0.502
O 0.377 0.989 0.219
O 0.054 0.758 0.651
O 0.671 0.525 0.806
O 0.359 0.744 0.197
O 0.919 0.505 0.354
O 0.707 0.273 0.831
O 0.354 0.242 0.207
O 0.216 0.493 0.950
O 0.788 0.543 0.081
O 0.828 0.040 0.090
O 0.655 0.769 0.819
O 0.352 0.492 0.209
O 0.747 0.280 0.038
O 0.052 0.515 0.647
Th has 7 or 8 O at 2.33–2.70 Å; Sc has 5 or 6 O at 2.02–2.39 Å; Pd has 4 O at 1.98–2.21 Å.
By those neighbours, the Th polyhedra share edges with one another and form sheets; the Sc polyhedra share corners and edges with one another and form chains; the Pd polyhedra share corners and edges with one another and form chains. All the bonds between cations and anions together form a three-dimensional network.

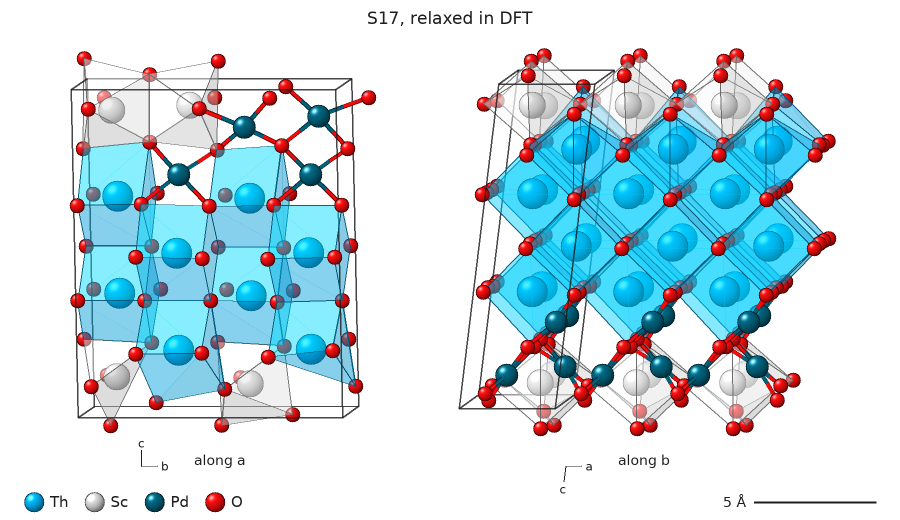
S17, relaxed in DFT, seen along a (left) and along b (right), with its conventional cell outlined. Polyhedra are drawn round Th and Sc.

Volume 13.79 Å³/atom. Energy +6.9 meV/atom above DFT's lowest, where the learned potential had +13.7 above its own lowest of these.
On the final k-mesh, 6×2×2, the largest force is 0.038 eV/Å.
The gap is 1.39 eV, and the smallest direct one 1.42 eV.
The valence top lies at k = (0.000, 0.500, 0.500) in the calculated cell's axes, and is, by the weights at the k-mesh's own edge, 61% Pd d and 35% O p. Its inverse masses along x, y and z are 0.34, 0.18 and 0.01 per electron mass.
The conduction bottom lies at k = (0.000, 0.000, 0.500) in the calculated cell's axes, and is, by the weights at the k-mesh's own edge, 64% Pd d, 24% O p and 4% O s. Its inverse masses along x, y and z are 0.25, 0.20 and 0.02 per electron mass.
The relaxation and the bands in r²SCAN+rVV10 took 13882 s on 16 CPU cores (AMD EPYC).
In our DFT code, on that code's own k-mesh, r²SCAN without rVV10 gives a gap of 1.40 eV and the hybrid with 18.9% exact exchange 3.26 eV. That share is 1/ε∞, with ε∞ = 5.29 from r²SCAN's linear response for F3-1, since this one's own ε∞ wasn't calculated. Adding the shift gives 3.25 eV.
The density of states per eV and atom, smeared by 0.1 eV, against the energy in eV from the valence top. An orbital's share counts only what lies in the atoms' spheres. Energies with no states are left out. Columns: total, O p, Sc d, Pd d, Th d, Th f.
-6.6: 0.06 0.03 0.00 0.01 0.00 0.00
-6.4: 0.16 0.07 0.00 0.03 0.00 0.00
-6.2: 0.27 0.12 0.00 0.06 0.01 0.00
-6.0: 0.41 0.18 0.00 0.10 0.01 0.00
-5.8: 0.33 0.15 0.00 0.07 0.01 0.00
-5.6: 0.46 0.21 0.00 0.08 0.02 0.00
-5.4: 0.47 0.22 0.00 0.07 0.02 0.00
-5.2: 0.55 0.27 0.00 0.05 0.04 0.00
-5.0: 0.65 0.32 0.01 0.05 0.05 0.01
-4.8: 0.80 0.41 0.01 0.05 0.06 0.01
-4.6: 0.98 0.51 0.01 0.06 0.07 0.01
-4.4: 0.95 0.50 0.02 0.06 0.06 0.01
-4.2: 0.99 0.52 0.02 0.06 0.05 0.01
-4.0: 1.01 0.55 0.02 0.05 0.05 0.02
-3.8: 0.99 0.55 0.02 0.05 0.04 0.02
-3.6: 0.88 0.49 0.02 0.05 0.03 0.02
-3.4: 0.88 0.50 0.02 0.05 0.03 0.02
-3.2: 0.97 0.56 0.02 0.06 0.03 0.03
-3.0: 0.98 0.59 0.02 0.05 0.02 0.04
-2.8: 1.11 0.67 0.02 0.06 0.02 0.05
-2.6: 1.10 0.67 0.01 0.07 0.02 0.05
-2.4: 1.08 0.66 0.01 0.07 0.02 0.04
-2.2: 1.03 0.64 0.01 0.07 0.02 0.04
-2.0: 1.02 0.65 0.01 0.07 0.02 0.03
-1.8: 0.63 0.39 0.01 0.07 0.01 0.02
-1.6: 0.42 0.14 0.00 0.18 0.00 0.01
-1.4: 0.50 0.11 0.00 0.29 0.00 0.01
-1.2: 0.55 0.12 0.00 0.32 0.00 0.01
-1.0: 0.65 0.16 0.00 0.36 0.00 0.01
-0.8: 0.44 0.12 0.00 0.24 0.00 0.01
-0.6: 0.45 0.12 0.00 0.25 0.00 0.01
-0.4: 0.20 0.05 0.00 0.11 0.00 0.00
-0.2: 0.28 0.06 0.00 0.16 0.00 0.00
0.0: 0.12 0.03 0.00 0.06 0.00 0.00
1.2: 0.01 0.00 0.00 0.00 0.00 0.00
1.4: 0.11 0.02 0.00 0.06 0.00 0.00
1.6: 0.12 0.03 0.00 0.06 0.00 0.00
1.8: 0.06 0.01 0.00 0.03 0.00 0.00
2.0: 0.24 0.06 0.00 0.12 0.00 0.01
2.2: 0.19 0.05 0.00 0.10 0.00 0.01
2.4: 0.14 0.04 0.00 0.07 0.00 0.00
2.6: 0.09 0.03 0.00 0.05 0.00 0.00
3.2: 0.02 0.00 0.00 0.00 0.00 0.01
3.4: 0.32 0.03 0.05 0.00 0.03 0.10
3.6: 0.60 0.05 0.07 0.01 0.05 0.22
3.8: 0.58 0.05 0.07 0.01 0.05 0.22
4.0: 0.53 0.04 0.11 0.01 0.04 0.17
4.2: 0.76 0.05 0.19 0.01 0.04 0.28
4.4: 1.08 0.05 0.19 0.01 0.04 0.57
4.6: 1.67 0.05 0.21 0.01 0.06 1.08
4.8: 2.06 0.07 0.22 0.01 0.08 1.40

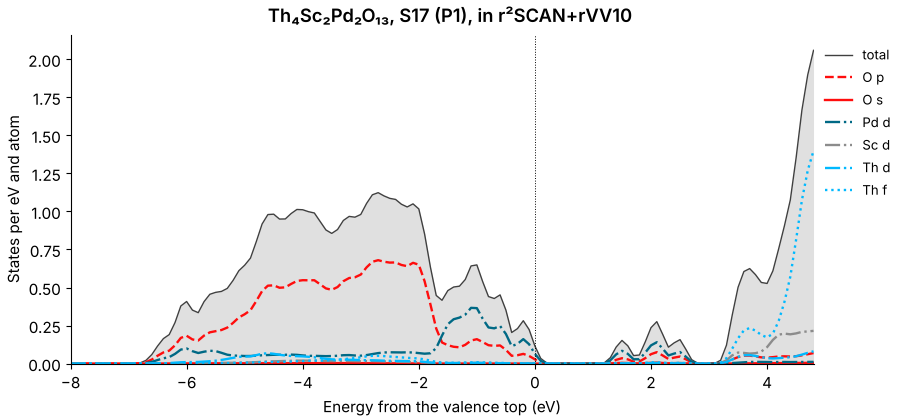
Density of states of S17, smeared by 0.1 eV. The gap on the k-mesh is 1.39 eV. The valence top has most weight on Pd d, and the conduction bottom on Pd d. No bands along a path were calculated for this cell of 42 atoms.

S3, an ordered state, has 42 atoms in the cell that was calculated.
Its relaxation, from the learned potential's structure, with the volume in Å³/atom, the pressure in GPa, the largest force in eV/Å and the energy in meV/atom above the last step's:
14.135 -3.89 0.174 +4.63
13.796 -0.07 0.053 +0.03
13.791 +0.03 0.050 +0.02
13.791 +0.04 0.005 0.00
Relaxed:
P1; a 3.952, b 10.992, c 13.446, α 91.2, β 97.2, γ 90.2
Th 0.541 0.637 0.655
Th 0.985 0.383 0.503
Th 0.548 0.138 0.661
Th 0.986 0.883 0.504
Th 0.868 0.877 0.206
Th 0.424 0.130 0.362
Th 0.419 0.628 0.353
Th 0.847 0.375 0.203
Sc 0.340 0.107 0.103
Sc 0.296 0.608 0.081
Sc 0.697 0.425 0.944
Sc 0.760 0.133 0.931
Pd 0.875 0.888 0.738
Pd 0.424 0.895 0.901
Pd 0.891 0.390 0.740
Pd 0.976 0.646 0.886
O 0.920 0.254 0.357
O 0.927 0.002 0.356
O 0.059 0.256 0.655
O 0.262 0.075 0.951
O 0.921 0.756 0.351
O 0.246 0.763 0.985
O 0.486 0.010 0.508
O 0.049 0.015 0.651
O 0.482 0.510 0.504
O 0.486 0.258 0.508
O 0.630 0.016 0.810
O 0.483 0.758 0.503
O 0.376 0.989 0.219
O 0.052 0.757 0.651
O 0.667 0.524 0.807
O 0.357 0.743 0.198
O 0.916 0.504 0.355
O 0.705 0.272 0.832
O 0.351 0.242 0.208
O 0.212 0.492 0.951
O 0.785 0.542 0.081
O 0.827 0.040 0.091
O 0.652 0.768 0.819
O 0.349 0.492 0.210
O 0.738 0.279 0.039
O 0.049 0.514 0.648
Th has 7 or 8 O at 2.33–2.71 Å; Sc has 5 or 6 O at 2.02–2.38 Å; Pd has 4 O at 1.98–2.20 Å.
By those neighbours, the Th polyhedra share edges with one another and form sheets; the Sc polyhedra share corners and edges with one another and form chains; the Pd polyhedra share corners and edges with one another and form chains. All the bonds between cations and anions together form a three-dimensional network.

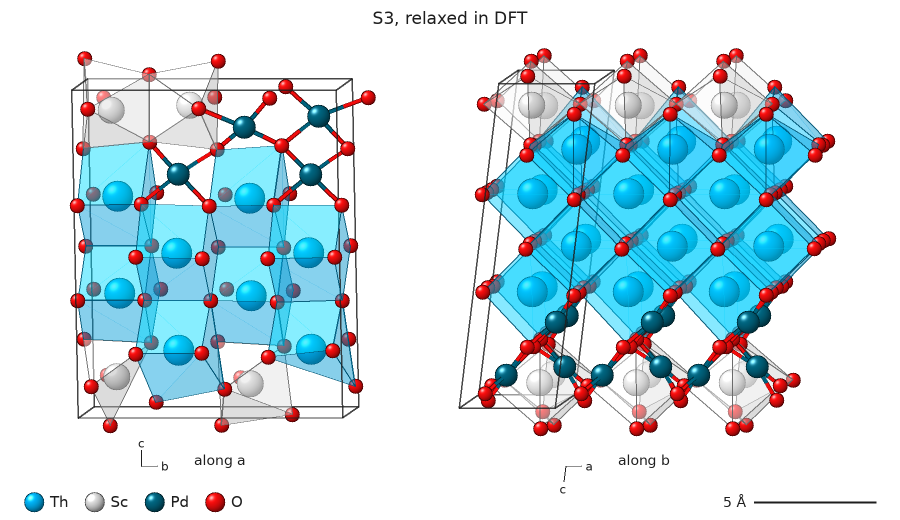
S3, relaxed in DFT, seen along a (left) and along b (right), with its conventional cell outlined. Polyhedra are drawn round Th and Sc.

Volume 13.79 Å³/atom. Energy +6.9 meV/atom above DFT's lowest, where the learned potential had +1.0 above its own lowest of these.
On the final k-mesh, 6×2×2, the largest force is 0.027 eV/Å.
The gap is 1.40 eV, and the smallest direct one 1.42 eV.
The valence top lies at k = (0.000, 0.500, 0.500) in the calculated cell's axes, and is, by the weights at the k-mesh's own edge, 61% Pd d and 34% O p. Its inverse masses along x, y and z are 0.34, 0.18 and 0.01 per electron mass.
The conduction bottom lies at k = (0.000, 0.000, 0.500) in the calculated cell's axes, and is, by the weights at the k-mesh's own edge, 64% Pd d, 24% O p and 4% O s. Its inverse masses along x, y and z are 0.24, 0.20 and 0.01 per electron mass.
The relaxation and the bands in r²SCAN+rVV10 took 9854 s on 16 CPU cores (Intel(R) Xeon(R) Processor).
In our DFT code, on that code's own k-mesh, r²SCAN without rVV10 gives a gap of 1.41 eV and the hybrid with 18.9% exact exchange 3.27 eV. That share is 1/ε∞, with ε∞ = 5.29 from r²SCAN's linear response for F3-1, since this one's own ε∞ wasn't calculated. Adding the shift gives 3.26 eV.
The density of states per eV and atom, smeared by 0.1 eV, against the energy in eV from the valence top. An orbital's share counts only what lies in the atoms' spheres. Energies with no states are left out. Columns: total, O p, Sc d, Pd d, Th d, Th f.
-6.6: 0.06 0.03 0.00 0.01 0.00 0.00
-6.4: 0.17 0.07 0.00 0.04 0.00 0.00
-6.2: 0.28 0.12 0.00 0.07 0.01 0.00
-6.0: 0.41 0.18 0.00 0.10 0.01 0.00
-5.8: 0.34 0.15 0.00 0.07 0.01 0.00
-5.6: 0.46 0.21 0.00 0.08 0.02 0.00
-5.4: 0.48 0.23 0.00 0.07 0.03 0.00
-5.2: 0.56 0.28 0.01 0.05 0.04 0.00
-5.0: 0.65 0.33 0.01 0.05 0.05 0.01
-4.8: 0.83 0.43 0.01 0.05 0.06 0.01
-4.6: 0.97 0.51 0.01 0.06 0.07 0.01
-4.4: 0.96 0.50 0.02 0.06 0.06 0.01
-4.2: 0.98 0.52 0.02 0.06 0.05 0.01
-4.0: 1.00 0.55 0.02 0.05 0.05 0.02
-3.8: 0.99 0.55 0.02 0.05 0.04 0.02
-3.6: 0.87 0.49 0.02 0.05 0.03 0.02
-3.4: 0.88 0.50 0.02 0.05 0.03 0.03
-3.2: 0.98 0.57 0.02 0.06 0.02 0.03
-3.0: 0.99 0.59 0.02 0.05 0.02 0.04
-2.8: 1.12 0.68 0.02 0.06 0.02 0.05
-2.6: 1.09 0.67 0.01 0.07 0.02 0.05
-2.4: 1.08 0.66 0.01 0.07 0.02 0.04
-2.2: 1.04 0.65 0.01 0.07 0.02 0.04
-2.0: 0.99 0.64 0.01 0.07 0.01 0.03
-1.8: 0.59 0.36 0.01 0.07 0.01 0.02
-1.6: 0.40 0.13 0.00 0.19 0.00 0.01
-1.4: 0.50 0.11 0.00 0.29 0.00 0.01
-1.2: 0.56 0.12 0.00 0.33 0.00 0.01
-1.0: 0.65 0.16 0.00 0.37 0.00 0.01
-0.8: 0.44 0.12 0.00 0.24 0.00 0.01
-0.6: 0.45 0.12 0.00 0.25 0.00 0.00
-0.4: 0.20 0.05 0.00 0.11 0.00 0.00
-0.2: 0.28 0.06 0.00 0.16 0.00 0.00
0.0: 0.12 0.03 0.00 0.06 0.00 0.00
1.2: 0.01 0.00 0.00 0.00 0.00 0.00
1.4: 0.10 0.02 0.00 0.06 0.00 0.00
1.6: 0.12 0.03 0.00 0.07 0.00 0.00
1.8: 0.06 0.01 0.00 0.03 0.00 0.00
2.0: 0.24 0.06 0.01 0.12 0.00 0.01
2.2: 0.19 0.05 0.00 0.10 0.00 0.01
2.4: 0.14 0.04 0.00 0.07 0.00 0.00
2.6: 0.09 0.03 0.00 0.04 0.00 0.00
3.2: 0.04 0.00 0.01 0.00 0.00 0.01
3.4: 0.36 0.03 0.06 0.00 0.03 0.11
3.6: 0.60 0.05 0.07 0.01 0.05 0.22
3.8: 0.57 0.05 0.07 0.01 0.05 0.21
4.0: 0.53 0.04 0.11 0.01 0.03 0.17
4.2: 0.78 0.05 0.19 0.01 0.04 0.30
4.4: 1.11 0.05 0.19 0.01 0.04 0.61
4.6: 1.70 0.05 0.21 0.01 0.06 1.10
4.8: 2.07 0.07 0.22 0.01 0.08 1.40

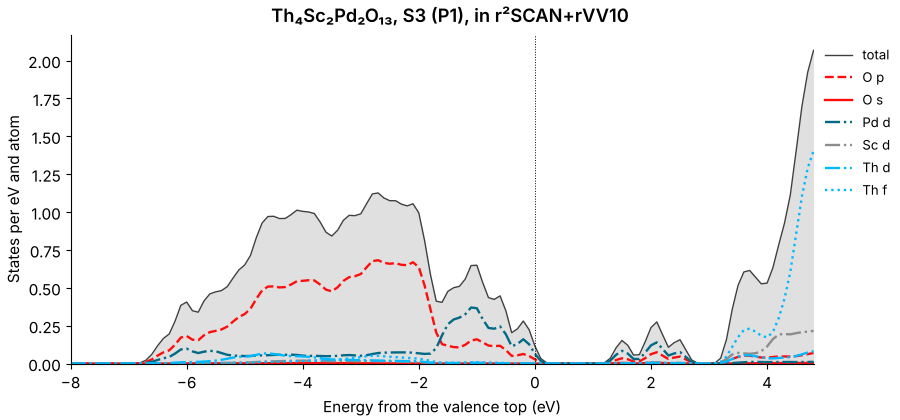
Density of states of S3, smeared by 0.1 eV. The gap on the k-mesh is 1.40 eV. The valence top has most weight on Pd d, and the conduction bottom on Pd d. No bands along a path were calculated for this cell of 42 atoms.

S8, an ordered state, has 42 atoms in the cell that was calculated.
Its relaxation, from the learned potential's structure, with the volume in Å³/atom, the pressure in GPa, the largest force in eV/Å and the energy in meV/atom above the last step's:
14.186 -3.93 0.246 +5.37
13.847 -0.46 0.059 +0.18
13.794 +0.03 0.050 +0.05
13.784 +0.15 0.024 +0.02
13.799 -0.03 0.015 0.00
Relaxed:
P1; a 3.959, b 11.034, c 13.451, α 85.9, β 81.6, γ 87.6
Th 0.031 0.591 0.497
Th 0.456 0.835 0.643
Th 0.032 0.096 0.493
Th 0.172 0.118 0.189
Th 0.598 0.856 0.347
Th 0.610 0.357 0.343
Th 0.921 0.341 0.821
Th 0.185 0.618 0.198
Sc 0.849 0.050 0.760
Sc 0.773 0.402 0.075
Sc 0.320 0.580 0.937
Sc 0.303 0.873 0.907
Pd 0.298 0.335 0.586
Pd 0.925 0.869 0.110
Pd 0.847 0.097 0.956
Pd 0.199 0.589 0.732
O 0.105 0.732 0.349
O 0.098 0.987 0.340
O 0.968 0.710 0.644
O 0.798 0.931 0.899
O 0.111 0.230 0.339
O 0.027 0.204 0.672
O 0.526 0.970 0.490
O 0.943 0.955 0.631
O 0.546 0.467 0.495
O 0.532 0.718 0.495
O 0.363 0.974 0.766
O 0.533 0.214 0.492
O 0.673 0.997 0.195
O 0.578 0.181 0.849
O 0.410 0.454 0.817
O 0.673 0.248 0.189
O 0.109 0.481 0.348
O 0.348 0.721 0.817
O 0.667 0.740 0.201
O 0.825 0.517 0.942
O 0.265 0.468 0.074
O 0.184 0.005 0.034
O 0.952 0.265 0.988
O 0.692 0.499 0.206
O 0.213 0.735 0.028
O 0.011 0.463 0.659
Th has 7 or 8 O at 2.24–2.76 Å; Sc has 6 O at 2.02–2.31 Å; Pd has 4 O at 1.99–2.10 Å.
By those neighbours, the Th polyhedra share corners and edges with one another and form sheets; the Sc polyhedra share corners and edges with one another and form chains; the Pd polyhedra share corners with one another and form isolated groups. All the bonds between cations and anions together form a three-dimensional network.

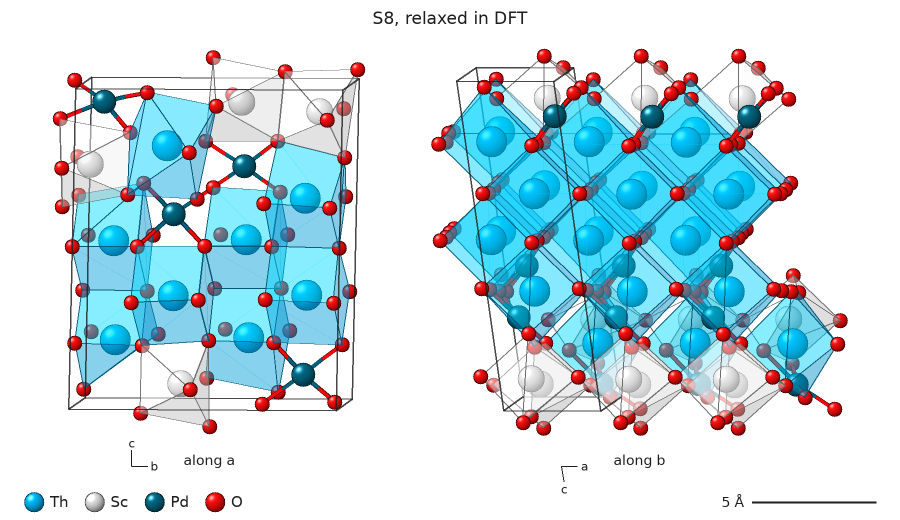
S8, relaxed in DFT, seen along a (left) and along b (right), with its conventional cell outlined. Polyhedra are drawn round Th and Sc.

Volume 13.80 Å³/atom. Energy +19.9 meV/atom above DFT's lowest, where the learned potential had +11.8 above its own lowest of these.
On the final k-mesh, 6×2×2, the largest force is 0.024 eV/Å.
The gap is 1.90 eV, and direct to within rounding.
The valence top lies at k = (0.000, 0.500, 0.500) in the calculated cell's axes, and is, by the weights at the k-mesh's own edge, 58% Pd d and 35% O p. Its inverse masses along x, y and z are 0.61, 0.00 and 0.01 per electron mass.
The conduction bottom lies at k = (0.000, 0.000, 0.000) in the calculated cell's axes, and is, by the weights at the k-mesh's own edge, 60% Pd d, 27% O p, 4% Th f and 3% O s. Its inverse masses along x, y and z are 0.22, 0.25 and 0.15 per electron mass.
The relaxation and the bands in r²SCAN+rVV10 took 4203 s on 16 CPU cores (Intel(R) Xeon(R) Processor).
In our DFT code, on that code's own k-mesh, r²SCAN without rVV10 gives a gap of 1.91 eV and the hybrid with 18.9% exact exchange 3.73 eV. That share is 1/ε∞, with ε∞ = 5.29 from r²SCAN's linear response for F3-1, since this one's own ε∞ wasn't calculated. Adding the shift gives 3.72 eV.
The density of states per eV and atom, smeared by 0.1 eV, against the energy in eV from the valence top. An orbital's share counts only what lies in the atoms' spheres. Energies with no states are left out. Columns: total, O p, Sc d, Pd d, Th d, Th f.
-6.2: 0.04 0.02 0.00 0.01 0.00 0.00
-6.0: 0.19 0.09 0.00 0.05 0.00 0.00
-5.8: 0.20 0.09 0.00 0.04 0.01 0.00
-5.6: 0.41 0.18 0.00 0.08 0.01 0.00
-5.4: 0.60 0.27 0.00 0.12 0.02 0.00
-5.2: 0.67 0.30 0.00 0.13 0.03 0.00
-5.0: 0.55 0.26 0.01 0.09 0.03 0.00
-4.8: 0.59 0.29 0.01 0.06 0.04 0.01
-4.6: 0.75 0.37 0.01 0.07 0.05 0.01
-4.4: 0.89 0.45 0.01 0.07 0.06 0.01
-4.2: 0.90 0.46 0.01 0.07 0.05 0.01
-4.0: 0.94 0.49 0.02 0.06 0.05 0.01
-3.8: 0.96 0.51 0.02 0.06 0.05 0.02
-3.6: 0.99 0.53 0.02 0.06 0.04 0.02
-3.4: 0.95 0.52 0.02 0.06 0.03 0.02
-3.2: 0.96 0.53 0.02 0.07 0.03 0.02
-3.0: 0.94 0.53 0.02 0.07 0.03 0.03
-2.8: 0.99 0.58 0.02 0.07 0.02 0.04
-2.6: 1.05 0.63 0.01 0.06 0.02 0.05
-2.4: 1.00 0.61 0.01 0.06 0.02 0.04
-2.2: 1.03 0.64 0.01 0.07 0.02 0.04
-2.0: 1.09 0.69 0.01 0.07 0.02 0.04
-1.8: 0.98 0.63 0.01 0.07 0.02 0.03
-1.6: 0.72 0.47 0.01 0.05 0.01 0.02
-1.4: 0.32 0.16 0.00 0.08 0.00 0.01
-1.2: 0.57 0.17 0.00 0.26 0.01 0.01
-1.0: 0.65 0.18 0.00 0.32 0.01 0.01
-0.8: 0.75 0.21 0.00 0.39 0.01 0.01
-0.6: 0.74 0.22 0.01 0.37 0.01 0.01
-0.4: 0.48 0.15 0.00 0.24 0.00 0.01
-0.2: 0.38 0.12 0.00 0.19 0.00 0.01
0.0: 0.08 0.02 0.00 0.04 0.00 0.00
1.8: 0.04 0.01 0.00 0.02 0.00 0.00
2.0: 0.23 0.06 0.00 0.12 0.00 0.01
2.2: 0.21 0.06 0.00 0.11 0.00 0.01
2.4: 0.28 0.08 0.01 0.14 0.00 0.01
2.6: 0.19 0.05 0.01 0.09 0.00 0.01
3.6: 0.08 0.01 0.01 0.00 0.01 0.03
3.8: 0.48 0.04 0.04 0.01 0.05 0.17
4.0: 0.62 0.05 0.07 0.01 0.05 0.23
4.2: 0.63 0.04 0.12 0.01 0.04 0.22
4.4: 0.77 0.05 0.18 0.01 0.04 0.30
4.6: 1.05 0.05 0.20 0.01 0.04 0.53
4.8: 1.35 0.05 0.22 0.01 0.05 0.80
5.0: 1.70 0.06 0.18 0.01 0.07 1.13

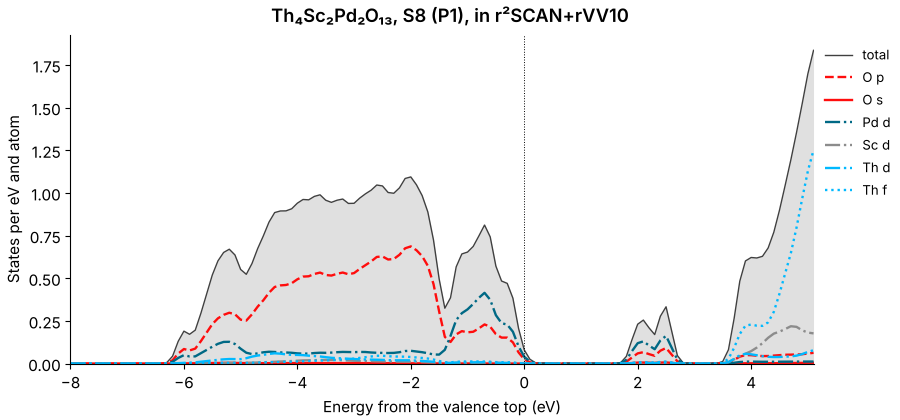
Density of states of S8, smeared by 0.1 eV. The gap on the k-mesh is 1.90 eV. The valence top has most weight on Pd d, and the conduction bottom on Pd d. No bands along a path were calculated for this cell of 42 atoms.

S92, an ordered state, has 21 atoms in the cell that was calculated.
Its relaxation, from the learned potential's structure, with the volume in Å³/atom, the pressure in GPa, the largest force in eV/Å and the energy in meV/atom above the last step's:
14.713 -3.81 0.242 +5.26
14.300 +0.27 0.039 +0.03
14.326 0.00 0.009 0.00
Relaxed:
P1; a 5.466, b 6.979, c 8.385, α 97.6, β 94.4, γ 107.1
Th 0.448 0.844 0.715
Th 0.263 0.487 0.279
Th 0.988 0.936 0.366
Th 0.202 0.296 0.830
Sc 0.836 0.624 0.000
Sc 0.627 0.152 0.117
Pd 0.843 0.616 0.630
Pd 0.609 0.176 0.485
O 0.953 0.336 0.037
O 0.895 0.242 0.344
O 0.744 0.889 0.101
O 0.569 0.563 0.780
O 0.299 0.101 0.601
O 0.123 0.731 0.187
O 0.627 0.695 0.455
O 0.816 0.103 0.668
O 0.360 0.047 0.917
O 0.370 0.179 0.292
O 0.513 0.437 0.074
O 0.084 0.597 0.814
O 0.135 0.681 0.499
Th has 7 O at 2.24–2.66 Å; Sc has 6 O at 2.03–2.34 Å; Pd has 4 O at 1.98–2.05 Å.
By those neighbours, the Th polyhedra share corners and edges with one another and form a three-dimensional network; the Sc polyhedra share corners and edges with one another and form chains; no two Pd share an anion. All the bonds between cations and anions together form a three-dimensional network.

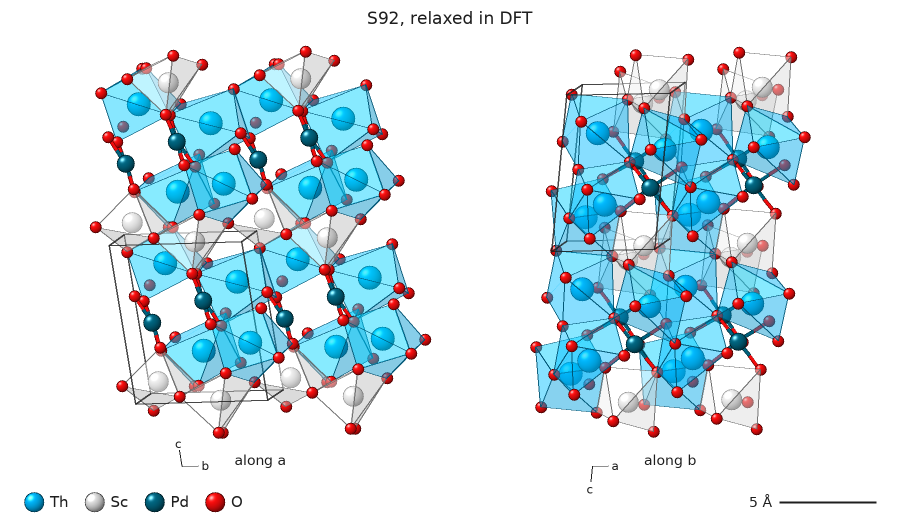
S92, relaxed in DFT, seen along a (left) and along b (right), with its conventional cell outlined. Polyhedra are drawn round Th and Sc.

Volume 14.33 Å³/atom. Energy +50.1 meV/atom above DFT's lowest, where the learned potential had +29.6 above its own lowest of these.
On the final k-mesh, 5×4×3, the largest force is 0.011 eV/Å.
The gap is 2.15 eV, and the smallest direct one 2.18 eV.
The valence top lies at R_2, and is, by the weights at the k-mesh's own edge, 69% Pd d, 24% O p and 3% Pd s. Its inverse masses along x, y and z are 0.37, 0.51 and 0.02 per electron mass.
The conduction bottom lies at X, and is, by the weights at the k-mesh's own edge, 59% Pd d, 24% O p, 6% Th d, 5% Th f and 3% O s. Its inverse masses along x, y and z are 1.13, 0.38 and 0.13 per electron mass.
The relaxation and the bands in r²SCAN+rVV10 took 2050 s on 16 CPU cores (Intel(R) Xeon(R) Processor @ 2.80GHz).
In our DFT code, on that code's own k-mesh, r²SCAN without rVV10 gives a gap of 2.34 eV and the hybrid with 18.9% exact exchange 4.16 eV. That share is 1/ε∞, with ε∞ = 5.29 from r²SCAN's linear response for F3-1, since this one's own ε∞ wasn't calculated. Adding the shift gives 3.97 eV.
The bands nearest the valence top, in eV from it:
Γ: -0.99 -0.72 -0.60 -0.60 -0.48 -0.44 -0.20 -0.10 2.72 2.85 3.79 4.32 4.55 4.78 4.79 4.88
X: -1.01 -0.72 -0.53 -0.50 -0.37 -0.20 -0.14 -0.10 2.16 2.67 4.22 4.31 4.50 4.69 4.77 4.96
Y: -1.00 -0.80 -0.70 -0.60 -0.47 -0.38 -0.23 -0.14 2.70 2.84 4.07 4.22 4.55 4.74 4.79 4.86
Z: -0.96 -0.73 -0.55 -0.51 -0.42 -0.29 -0.14 -0.02 2.74 2.85 3.81 4.26 4.45 4.65 4.90 4.92
R_2: -0.97 -0.69 -0.53 -0.45 -0.38 -0.27 -0.13 0.00 2.18 2.64 4.16 4.42 4.51 4.62 4.67 4.83
T_2: -0.99 -0.72 -0.61 -0.50 -0.42 -0.24 -0.18 -0.01 2.72 2.83 3.79 4.32 4.45 4.60 4.77 4.95
U_2: -0.96 -0.66 -0.58 -0.47 -0.34 -0.27 -0.22 0.01 2.23 2.60 4.20 4.36 4.46 4.58 4.77 4.84
V_2: -0.91 -0.74 -0.49 -0.47 -0.28 -0.20 -0.17 -0.11 2.19 2.68 4.21 4.33 4.43 4.65 4.86 4.92
0.5 of the way from Γ to X: -0.98 -0.67 -0.57 -0.48 -0.40 -0.32 -0.27 -0.11 2.48 2.70 4.07 4.29 4.55 4.73 4.83 4.89
0.5 of the way from Y to Γ: -1.00 -0.76 -0.67 -0.61 -0.46 -0.41 -0.22 -0.12 2.71 2.85 3.92 4.27 4.54 4.76 4.81 4.87
0.5 of the way from Γ to Z: -0.96 -0.69 -0.59 -0.50 -0.44 -0.38 -0.20 -0.10 2.73 2.85 3.94 4.19 4.49 4.71 4.82 4.92
0.5 of the way from R_2 to Γ: -1.00 -0.63 -0.57 -0.46 -0.39 -0.32 -0.22 -0.15 2.48 2.66 4.13 4.27 4.48 4.73 4.76 4.86
0.5 of the way from Γ to T_2: -0.96 -0.72 -0.62 -0.51 -0.46 -0.33 -0.20 -0.11 2.72 2.85 3.98 4.18 4.50 4.67 4.81 4.90
0.5 of the way from U_2 to Γ: -0.97 -0.61 -0.56 -0.51 -0.38 -0.33 -0.23 -0.15 2.50 2.68 4.07 4.33 4.44 4.69 4.76 4.85
0.5 of the way from Γ to V_2: -0.99 -0.70 -0.57 -0.49 -0.38 -0.30 -0.22 -0.13 2.49 2.72 4.05 4.29 4.51 4.71 4.85 4.89
The density of states per eV and atom, smeared by 0.1 eV, against the energy in eV from the valence top. An orbital's share counts only what lies in the atoms' spheres. Energies with no states are left out. Columns: total, O p, Sc d, Pd d, Th d, Th f.
-5.8: 0.01 0.00 0.00 0.00 0.00 0.00
-5.6: 0.17 0.08 0.00 0.03 0.01 0.00
-5.4: 0.48 0.22 0.00 0.11 0.02 0.00
-5.2: 0.56 0.25 0.00 0.12 0.02 0.00
-5.0: 0.52 0.23 0.00 0.11 0.02 0.00
-4.8: 0.79 0.35 0.00 0.15 0.03 0.01
-4.6: 0.59 0.27 0.00 0.10 0.03 0.01
-4.4: 0.61 0.29 0.00 0.07 0.04 0.01
-4.2: 0.72 0.35 0.01 0.08 0.05 0.01
-4.0: 0.87 0.43 0.01 0.09 0.05 0.01
-3.8: 0.79 0.41 0.01 0.06 0.05 0.01
-3.6: 0.81 0.44 0.01 0.05 0.04 0.01
-3.4: 0.89 0.48 0.02 0.06 0.04 0.02
-3.2: 0.93 0.50 0.02 0.06 0.04 0.02
-3.0: 0.95 0.53 0.02 0.05 0.03 0.02
-2.8: 1.02 0.57 0.02 0.06 0.03 0.03
-2.6: 1.03 0.59 0.02 0.07 0.03 0.03
-2.4: 1.03 0.60 0.02 0.06 0.03 0.03
-2.2: 1.08 0.63 0.02 0.08 0.03 0.04
-2.0: 1.12 0.65 0.02 0.10 0.03 0.04
-1.8: 1.11 0.63 0.01 0.12 0.02 0.03
-1.6: 1.06 0.63 0.01 0.09 0.02 0.03
-1.4: 0.86 0.53 0.01 0.06 0.01 0.02
-1.2: 0.56 0.36 0.00 0.03 0.01 0.02
-1.0: 0.41 0.26 0.00 0.03 0.01 0.01
-0.8: 0.30 0.12 0.00 0.11 0.01 0.01
-0.6: 0.84 0.26 0.00 0.41 0.01 0.02
-0.4: 1.04 0.34 0.00 0.49 0.01 0.03
-0.2: 0.89 0.28 0.00 0.43 0.01 0.02
0.0: 0.32 0.08 0.00 0.18 0.00 0.01
0.2: 0.01 0.00 0.00 0.01 0.00 0.00
2.0: 0.01 0.00 0.00 0.00 0.00 0.00
2.2: 0.13 0.03 0.00 0.07 0.01 0.00
2.4: 0.10 0.02 0.00 0.05 0.00 0.00
2.6: 0.38 0.10 0.00 0.19 0.01 0.02
2.8: 0.30 0.09 0.00 0.15 0.01 0.01
3.0: 0.03 0.01 0.00 0.01 0.00 0.00
3.8: 0.05 0.00 0.00 0.00 0.01 0.01
4.0: 0.21 0.02 0.02 0.01 0.02 0.05
4.2: 0.43 0.03 0.07 0.01 0.03 0.12
4.4: 0.56 0.04 0.12 0.01 0.04 0.17
4.6: 0.56 0.03 0.14 0.01 0.03 0.18
4.8: 0.87 0.05 0.24 0.01 0.04 0.30
5.0: 1.08 0.05 0.24 0.01 0.05 0.48
5.2: 1.56 0.06 0.18 0.01 0.06 0.98
5.4: 2.08 0.07 0.16 0.01 0.07 1.49

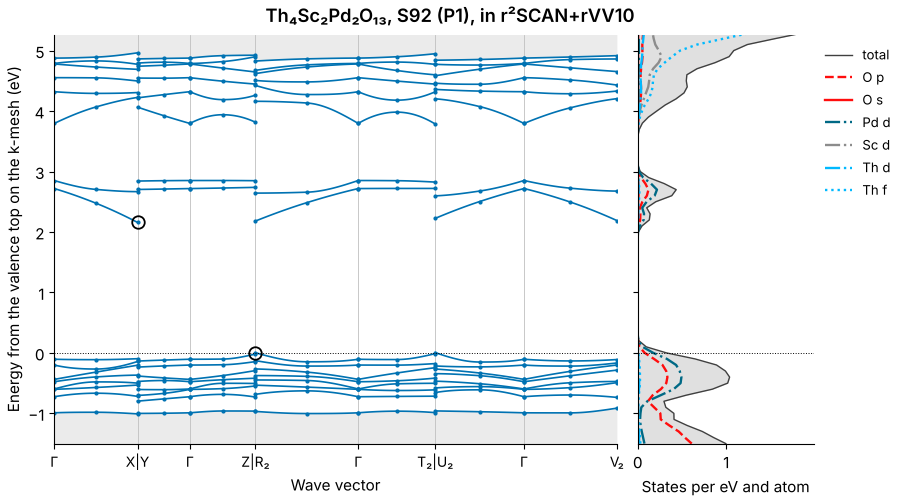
Bands and density of states of S92, in its cell of 21 atoms. The gap is 2.15 eV and indirect. The valence top lies at R₂ with most weight on Pd d, and the conduction bottom at X with most on Pd d. Dots are calculated levels and lines join them in order of energy; only 16 bands round the valence top were kept, and any others lie in the grey areas. Rings mark the band edges.
